# The electronic structure of Ag4B2OF8, state by state

The nominal charges in Ag4B2OF8 are Ag +1, B +3, O -2 and F -1. A search with a learned interatomic potential found its low states, of which a few were chosen to stand for the rest. The states were relaxed in DFT (VASP 6.6.1, r²SCAN+rVV10, PAW, a cutoff of 600 eV, no spin-orbit coupling and no U), keeping their symmetry. They were picked by the potential's energies, as the lowest states of the close polymorphs and of some unlike ones, so some low states are left out. The relaxations used a coarser k-mesh than the final energies and bands. A structure is given by its space group, its conventional cell in Å and degrees, and one atom of each site, with its Wyckoff position and fractional coordinates. Wave vectors and meshes refer to the primitive cell that was calculated, which isn't always the one printed. An atom's neighbours are those within 1.2 times the distance of its nearest, with each distance scaled by the two atoms' covalent radii, and any within the sum of those radii.

S1, an ordered state, has 30 atoms in the cell that was calculated.
Its relaxation, from the learned potential's structure, with the volume in Å³/atom, the pressure in GPa, the largest force in eV/Å and the energy in meV/atom above the last step's:
12.833 -0.15 0.335 +3.29
12.578 +0.84 0.344 +1.90
12.454 +0.14 0.071 +0.28
12.486 -0.11 0.055 +0.17
12.485 0.00 0.021 0.00
Relaxed:
P21/m; a 4.355, b 7.324, c 11.746, α 90.0, β 91.2, γ 90.0
Ag 4f 0.065 0.968 0.176
Ag 2c 0.000 0.000 0.500
Ag 2e 0.454 0.250 0.598
B 2e 0.632 0.250 0.343
B 2e 0.559 0.250 0.008
O 2e 0.227 0.750 0.547
F 2e 0.149 0.750 0.746
F 2e 0.425 0.250 0.897
F 4f 0.554 0.909 0.675
F 4f 0.748 0.405 0.019
F 2e 0.006 0.250 0.686
F 2e 0.663 0.750 0.909
Ag has 2 or 6 O/F at 2.15–2.59 Å (uncounted ones from 2.60); B has 4 O/F at 1.39–1.43 Å.
By those neighbours, the Ag polyhedra share corners and edges with one another and form sheets; no two B share an anion. All the bonds between cations and anions together form a three-dimensional network.

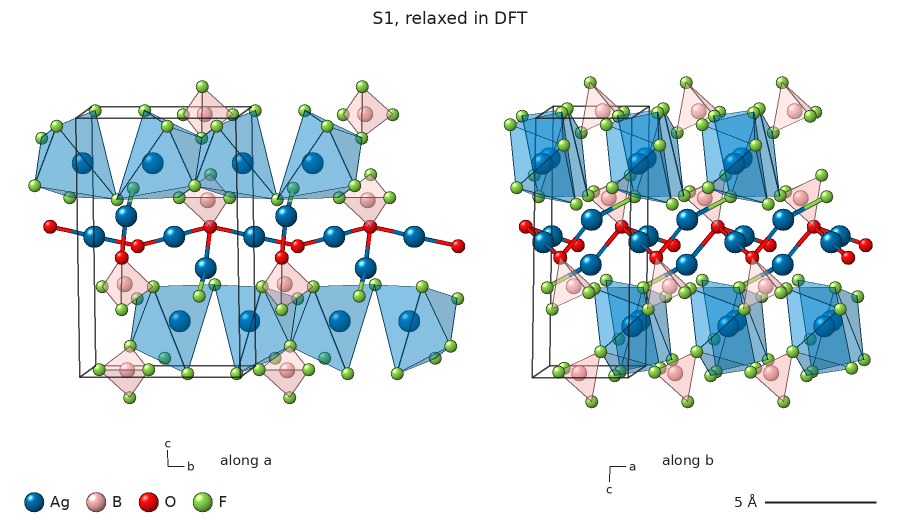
S1, relaxed in DFT, seen along a (left) and along b (right), with its conventional cell outlined. Polyhedra are drawn round Ag and B where four to nine neighbours enclose it.

Volume 12.48 Å³/atom. Energy 0.0 meV/atom above DFT's lowest, where the learned potential had 0.0 above its own lowest of these.
On the final k-mesh, 5×3×2, the largest force is 0.018 eV/Å.
The gap is 1.50 eV, and the smallest direct one 1.52 eV.
The valence top lies at A, and is 64% Ag d, 27% O p and 8% F p. Its inverse masses along x, y and z are 0.54, 0.79 and 0.00 per electron mass.
The conduction bottom lies at Γ, and is 38% Ag d, 26% Ag s, 10% F s, 10% O s and 9% O p. Its inverse masses along x, y and z are 1.46, 1.79 and 1.13 per electron mass.
The relaxation and the bands in r²SCAN+rVV10 took 1143 s on 16 CPU cores (AMD EPYC).
In our DFT code, on that code's own k-mesh, r²SCAN without rVV10 gives a gap of 1.54 eV and the hybrid with 33.9% exact exchange 4.50 eV. That share is 1/ε∞, with ε∞ = 2.95 from r²SCAN's linear response for this state. Adding the shift gives 4.46 eV.
The bands nearest the valence top, in eV from it:
Γ: -1.10 -0.95 -0.91 -0.79 -0.76 -0.75 -0.21 0.00 1.52 2.52 3.43 4.41 5.11 5.62 5.75 6.34
Z: -1.11 -1.11 -0.84 -0.84 -0.79 -0.79 -0.18 -0.18 2.47 2.47 3.79 3.79 4.55 4.55 6.06 6.06
D: -1.09 -1.09 -0.84 -0.84 -0.79 -0.79 -0.17 -0.17 2.54 2.54 3.52 3.52 5.07 5.07 5.62 5.62
B: -1.07 -0.93 -0.89 -0.79 -0.77 -0.76 -0.21 0.00 1.70 2.14 3.99 4.12 5.15 5.41 5.88 6.04
A: -1.09 -1.05 -0.97 -0.78 -0.75 -0.74 -0.56 0.02 3.35 3.61 4.15 4.68 5.46 5.63 5.98 6.00
E: -1.01 -1.01 -0.90 -0.90 -0.82 -0.82 -0.35 -0.35 3.92 3.92 4.27 4.27 5.18 5.18 5.65 5.65
C_2: -1.04 -1.04 -0.92 -0.92 -0.81 -0.81 -0.35 -0.35 3.92 3.92 4.25 4.25 5.25 5.25 5.61 5.61
Y_2: -1.10 -1.07 -0.92 -0.77 -0.76 -0.76 -0.55 0.02 3.37 3.57 4.22 4.62 5.46 5.64 5.79 6.12
0.5 of the way from Γ to Z: -1.11 -0.97 -0.88 -0.80 -0.77 -0.77 -0.24 -0.06 1.82 2.66 3.58 4.07 4.93 5.01 5.62 6.51
0.5 of the way from Z to D: -1.09 -1.09 -0.84 -0.84 -0.79 -0.79 -0.17 -0.17 2.50 2.50 3.64 3.64 4.79 4.79 5.88 5.88
0.5 of the way from D to B: -1.08 -0.97 -0.89 -0.80 -0.77 -0.77 -0.23 -0.05 1.98 2.37 3.81 3.99 5.03 5.05 5.64 6.32
0.5 of the way from B to Γ: -1.08 -0.94 -0.90 -0.79 -0.77 -0.76 -0.21 0.00 1.59 2.33 3.66 4.33 5.13 5.49 5.92 6.02
0.5 of the way from Γ to A: -1.08 -0.99 -0.92 -0.77 -0.74 -0.67 -0.37 -0.15 2.23 2.85 4.15 4.57 5.17 5.70 6.03 6.11
0.5 of the way from A to E: -1.08 -1.01 -0.95 -0.84 -0.79 -0.72 -0.54 -0.10 3.58 3.71 4.17 4.73 5.07 5.59 5.69 5.93
0.5 of the way from E to Z: -1.09 -1.09 -0.86 -0.86 -0.77 -0.77 -0.28 -0.28 2.96 2.96 4.08 4.08 5.10 5.10 5.91 5.91
0.5 of the way from Z to C_2: -1.08 -1.08 -0.86 -0.86 -0.77 -0.77 -0.28 -0.28 2.94 2.94 4.21 4.21 4.92 4.92 5.93 5.93
0.5 of the way from C_2 to Y_2: -1.09 -1.06 -0.90 -0.85 -0.80 -0.71 -0.54 -0.10 3.60 3.68 4.20 4.69 5.02 5.58 5.95 5.99
0.5 of the way from Y_2 to Γ: -1.07 -0.96 -0.95 -0.76 -0.75 -0.67 -0.37 -0.15 2.17 3.04 3.85 4.72 5.15 5.88 5.93 6.09
The density of states per eV and atom, smeared by 0.1 eV, against the energy in eV from the valence top. An orbital's share counts only what lies in the atoms' spheres. Energies with no states are left out. Columns: total, B p, O p, F p, Ag s, Ag d.
-8.0: 0.67 0.09 0.00 0.45 0.00 0.01
-7.8: 0.68 0.09 0.01 0.45 0.00 0.01
-7.6: 0.83 0.11 0.02 0.54 0.00 0.01
-7.4: 0.75 0.10 0.02 0.49 0.00 0.01
-7.2: 0.22 0.03 0.04 0.09 0.00 0.01
-7.0: 0.33 0.04 0.08 0.11 0.00 0.02
-6.8: 0.17 0.02 0.04 0.06 0.00 0.01
-6.6: 0.01 0.00 0.00 0.00 0.00 0.00
-6.4: 0.01 0.00 0.00 0.01 0.00 0.00
-6.2: 0.13 0.00 0.00 0.09 0.00 0.00
-6.0: 0.26 0.00 0.00 0.18 0.00 0.01
-5.8: 0.51 0.00 0.01 0.35 0.00 0.02
-5.6: 0.89 0.01 0.04 0.58 0.00 0.05
-5.4: 1.36 0.01 0.05 0.90 0.01 0.08
-5.2: 1.28 0.01 0.04 0.85 0.01 0.08
-5.0: 0.78 0.00 0.03 0.50 0.00 0.07
-4.8: 0.90 0.00 0.04 0.57 0.00 0.09
-4.6: 1.21 0.01 0.05 0.79 0.00 0.12
-4.4: 1.12 0.01 0.06 0.74 0.00 0.11
-4.2: 1.05 0.00 0.04 0.74 0.00 0.08
-4.0: 1.22 0.00 0.04 0.92 0.00 0.07
-3.8: 1.00 0.00 0.06 0.71 0.00 0.07
-3.6: 0.55 0.00 0.08 0.27 0.00 0.10
-3.4: 0.24 0.00 0.05 0.07 0.00 0.07
-3.2: 0.32 0.00 0.05 0.04 0.00 0.17
-3.0: 0.42 0.00 0.02 0.03 0.00 0.29
-2.8: 0.16 0.00 0.00 0.01 0.00 0.12
-2.6: 0.45 0.00 0.01 0.02 0.00 0.36
-2.4: 0.86 0.00 0.01 0.04 0.00 0.69
-2.2: 0.97 0.00 0.01 0.03 0.00 0.81
-2.0: 1.10 0.00 0.02 0.03 0.00 0.91
-1.8: 1.33 0.00 0.03 0.05 0.00 1.08
-1.6: 1.65 0.00 0.02 0.06 0.00 1.37
-1.4: 1.90 0.00 0.02 0.09 0.01 1.55
-1.2: 1.61 0.00 0.02 0.12 0.00 1.30
-1.0: 0.89 0.00 0.02 0.10 0.00 0.67
-0.8: 0.92 0.00 0.03 0.13 0.00 0.66
-0.6: 0.28 0.00 0.02 0.03 0.00 0.19
-0.4: 0.14 0.00 0.02 0.01 0.00 0.09
-0.2: 0.34 0.00 0.06 0.03 0.01 0.20
0.0: 0.11 0.00 0.02 0.01 0.00 0.06
0.2: 0.01 0.00 0.00 0.00 0.00 0.00
1.6: 0.01 0.00 0.00 0.00 0.00 0.00
1.8: 0.01 0.00 0.00 0.00 0.00 0.00
2.0: 0.05 0.00 0.00 0.00 0.01 0.01
2.2: 0.04 0.00 0.00 0.00 0.01 0.01
2.4: 0.08 0.00 0.01 0.01 0.01 0.01
2.6: 0.07 0.00 0.00 0.00 0.01 0.01
2.8: 0.07 0.00 0.00 0.01 0.01 0.00
3.0: 0.09 0.00 0.01 0.01 0.01 0.01
3.2: 0.06 0.00 0.01 0.00 0.01 0.01
3.4: 0.06 0.00 0.00 0.00 0.01 0.00
3.6: 0.12 0.00 0.01 0.01 0.02 0.01
3.8: 0.13 0.00 0.01 0.01 0.02 0.01
4.0: 0.11 0.00 0.00 0.01 0.01 0.01
4.2: 0.15 0.00 0.01 0.02 0.02 0.01
4.4: 0.11 0.00 0.01 0.01 0.02 0.01
4.6: 0.12 0.00 0.01 0.01 0.02 0.01
4.8: 0.14 0.00 0.00 0.02 0.02 0.01
5.0: 0.18 0.00 0.01 0.02 0.03 0.01
5.2: 0.15 0.00 0.01 0.02 0.02 0.01
5.4: 0.12 0.00 0.00 0.01 0.02 0.00
5.6: 0.22 0.00 0.01 0.02 0.04 0.01
5.8: 0.22 0.00 0.01 0.02 0.04 0.01
6.0: 0.12 0.00 0.00 0.01 0.02 0.00
6.2: 0.17 0.00 0.00 0.02 0.03 0.00
6.4: 0.21 0.00 0.00 0.02 0.02 0.01
6.6: 0.19 0.00 0.00 0.01 0.01 0.01
6.8: 0.14 0.00 0.00 0.01 0.01 0.00
7.0: 0.09 0.00 0.00 0.01 0.00 0.00
7.2: 0.15 0.00 0.00 0.01 0.01 0.00
7.4: 0.14 0.00 0.00 0.01 0.01 0.00
7.6: 0.17 0.00 0.00 0.01 0.01 0.00
7.8: 0.11 0.00 0.00 0.01 0.00 0.00
8.0: 0.25 0.00 0.00 0.02 0.01 0.01
8.2: 0.27 0.00 0.00 0.02 0.01 0.01
8.4: 0.19 0.00 0.00 0.02 0.00 0.00
8.6: 0.13 0.00 0.00 0.01 0.00 0.00
8.8: 0.20 0.00 0.00 0.01 0.01 0.00
9.0: 0.20 0.00 0.00 0.01 0.01 0.00
9.2: 0.17 0.00 0.00 0.01 0.01 0.00
9.4: 0.27 0.01 0.00 0.02 0.01 0.01
9.6: 0.21 0.01 0.00 0.01 0.01 0.01
9.8: 0.19 0.01 0.00 0.01 0.00 0.00
10.0: 0.24 0.01 0.00 0.02 0.01 0.01
10.2: 0.22 0.00 0.00 0.01 0.01 0.01
10.4: 0.20 0.01 0.00 0.01 0.01 0.01
10.6: 0.25 0.01 0.00 0.02 0.01 0.01
10.8: 0.25 0.01 0.00 0.02 0.00 0.01
11.0: 0.27 0.01 0.01 0.02 0.01 0.01
11.2: 0.25 0.01 0.00 0.02 0.01 0.01
11.4: 0.23 0.02 0.00 0.02 0.01 0.01
11.6: 0.28 0.02 0.00 0.02 0.01 0.01
11.8: 0.29 0.02 0.00 0.02 0.01 0.01
12.0: 0.31 0.03 0.01 0.03 0.01 0.01
12.2: 0.31 0.04 0.01 0.03 0.01 0.01
12.4: 0.35 0.05 0.01 0.04 0.00 0.01
12.6: 0.45 0.07 0.01 0.05 0.00 0.01
12.8: 0.44 0.08 0.01 0.06 0.00 0.01

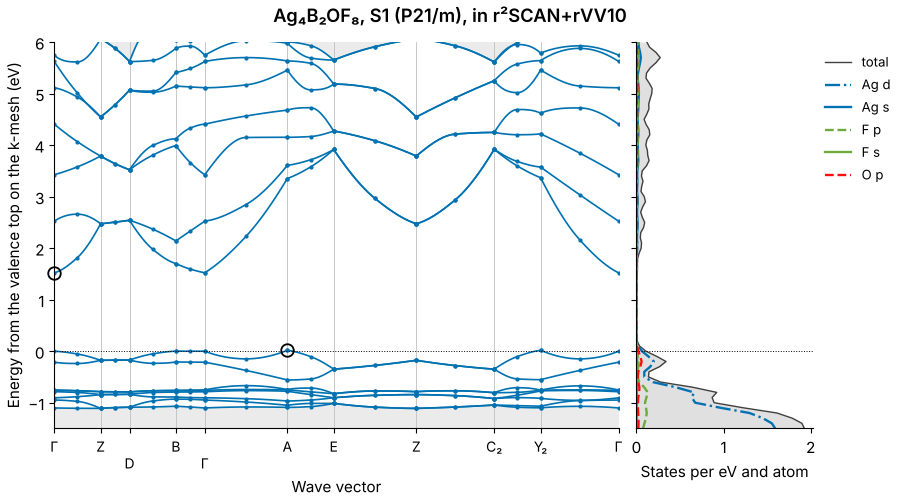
Bands and density of states of S1, in its cell of 30 atoms. The gap is 1.50 eV and indirect. The valence top lies at A with most weight on Ag d, and the conduction bottom at Γ with most on Ag d. Dots are calculated levels and lines join them in order of energy; only 16 bands round the valence top were kept, and any others lie in the grey areas. Rings mark the band edges.

S102, an ordered state, has 30 atoms in the cell that was calculated.
Relaxed:
C2/m; a 11.488, b 7.204, c 9.297, α 90.0, β 90.5, γ 90.0
Ag 4g 0.500 0.261 0.000
Ag 4e 0.250 0.750 0.000
Ag 4i 0.415 0.000 0.683
Ag 4i 0.845 0.000 0.668
B 8j 0.630 0.676 0.641
O 4i 0.129 0.000 0.574
F 8j 0.372 0.183 0.463
F 4i 0.866 0.000 0.915
F 4i 0.618 0.000 0.068
F 8j 0.469 0.704 0.269
F 8j 0.771 0.795 0.269
Ag has 4 to 7 O/F at 2.27–2.63 Å (uncounted ones from 2.65); B has 4 O/F at 1.40–1.43 Å.
By those neighbours, the Ag polyhedra share corners and edges with one another and form sheets; the B polyhedra share corners with one another and form isolated groups. All the bonds between cations and anions together form a three-dimensional network.
Volume 12.82 Å³/atom. Energy +13.4 meV/atom above DFT's lowest, where the learned potential had +10.1 above its own lowest of these.
On the final k-mesh, 4×4×3, the largest force is 0.034 eV/Å.
The gap is 1.19 eV, and direct to within 0.005 eV.
The valence top lies at Γ, and is 67% Ag d and 33% F p. Its inverse masses along x, y and z are 0.56, 1.34 and 0.01 per electron mass.
The conduction bottom lies at Γ, and is 52% Ag s, 23% F s, 11% Ag d and 9% F p. Its inverse masses along x, y and z are 1.68, 1.85 and 1.45 per electron mass.
The relaxation and the bands in r²SCAN+rVV10 took 1512 s on 16 CPU cores (AMD EPYC).
In our DFT code, on that code's own k-mesh, r²SCAN without rVV10 gives a gap of 1.26 eV and the hybrid with 33.9% exact exchange 4.63 eV. That share is 1/ε∞, with ε∞ = 2.95 from r²SCAN's linear response for S1, since this one's own ε∞ wasn't calculated. Adding the shift gives 4.57 eV.

S15, an ordered state, has 30 atoms in the cell that was calculated.
Relaxed:
P21/m; a 4.518, b 7.400, c 11.521, α 90.0, β 93.0, γ 90.0
Ag 4f 0.852 0.984 0.182
Ag 2c 0.000 0.500 0.500
Ag 2e 0.567 0.250 0.597
B 2e 0.341 0.250 0.348
B 2e 0.262 0.750 0.034
O 2e 0.783 0.750 0.542
F 2e 0.878 0.750 0.745
F 2e 0.006 0.750 0.307
F 2e 0.372 0.750 0.923
F 4f 0.479 0.594 0.667
F 4f 0.646 0.405 0.904
F 2e 0.949 0.750 0.023
Ag has 2 or 7 O/F at 2.16–2.59 Å; B has 4 O/F at 1.40–1.43 Å.
By those neighbours, the Ag polyhedra share corners and edges with one another and form sheets; no two B share an anion. All the bonds between cations and anions together form a three-dimensional network.
Volume 12.82 Å³/atom. Energy +9.8 meV/atom above DFT's lowest, where the learned potential had +4.3 above its own lowest of these.
On the final k-mesh, 5×3×2, the largest force is 0.036 eV/Å.
The gap is 1.59 eV, and direct to within 0.005 eV.
The valence top lies at Γ, and is 66% Ag d, 24% O p and 8% F p. Its inverse masses along x, y and z are 1.01, 0.27 and 0.01 per electron mass.
The conduction bottom lies at Γ, and is 38% Ag d, 26% Ag s, 10% F s, 10% O s and 8% O p. Its inverse masses along x, y and z are 1.50, 1.76 and 1.05 per electron mass.
The relaxation and the bands in r²SCAN+rVV10 took 2174 s on 16 CPU cores (Intel(R) Xeon(R) Processor).
In our DFT code, on that code's own k-mesh, r²SCAN without rVV10 gives a gap of 1.64 eV and the hybrid with 33.9% exact exchange 4.68 eV. That share is 1/ε∞, with ε∞ = 2.95 from r²SCAN's linear response for S1, since this one's own ε∞ wasn't calculated. Adding the shift gives 4.64 eV.

S189, an ordered state, has 60 atoms in the cell that was calculated.
Relaxed:
P213; a 9.172, b 9.172, c 9.172, α 90.0, β 90.0, γ 90.0
Ag 12b 0.121 0.074 0.873
Ag 4a 0.494 0.494 0.494
B 4a 0.648 0.148 0.352
B 4a 0.781 0.719 0.281
O 4a 0.439 0.561 0.061
F 12b 0.701 0.601 0.338
F 12b 0.201 0.606 0.147
F 4a 0.694 0.806 0.194
F 4a 0.651 0.651 0.651
Ag has 2 or 7 O/F at 2.17–2.57 Å (uncounted ones from 2.62); B has 4 O/F at 1.38–1.44 Å.
By those neighbours, the Ag polyhedra share corners with one another and form a three-dimensional network; no two B share an anion. All the bonds between cations and anions together form a three-dimensional network.
Volume 12.86 Å³/atom. Energy +21.8 meV/atom above DFT's lowest, where the learned potential had +13.4 above its own lowest of these.
On the final k-mesh, 3×3×3, the largest force is 0.021 eV/Å.
The gap is 1.93 eV, and the smallest direct one 1.95 eV.
The valence top lies at k = (0.333, 0.333, 0.333) in the calculated cell's axes, and is 67% Ag d, 20% O p and 12% F p. Its inverse masses along x, y and z are 0.15, 0.15 and 0.15 per electron mass.
The conduction bottom lies at k = (0.000, 0.000, 0.000) in the calculated cell's axes, and is 33% Ag d, 30% Ag s, 14% F s, 8% O s and 8% O p. Its inverse masses along x, y and z are 1.53, 1.53 and 1.53 per electron mass.
The relaxation and the bands in r²SCAN+rVV10 took 5673 s on 16 CPU cores (AMD EPYC).
In our DFT code, on that code's own k-mesh, r²SCAN without rVV10 gives a gap of 1.99 eV and the hybrid with 33.9% exact exchange 5.22 eV. That share is 1/ε∞, with ε∞ = 2.95 from r²SCAN's linear response for S1, since this one's own ε∞ wasn't calculated. Adding the shift gives 5.16 eV.

S2, an ordered state, has 60 atoms in the cell that was calculated.
Its relaxation, from the learned potential's structure, with the volume in Å³/atom, the pressure in GPa, the largest force in eV/Å and the energy in meV/atom above the last step's:
12.911 -0.14 0.340 +2.70
12.655 +0.80 0.349 +1.56
12.538 -0.02 0.273 +0.44
12.601 -0.13 0.096 +0.45
12.621 -0.03 0.112 +0.11
12.583 +0.06 0.155 +0.42
12.578 +0.05 0.029 0.00
Relaxed:
P21; a 8.787, b 7.318, c 12.493, α 90.0, β 110.0, γ 90.0
Ag 2a 0.303 0.506 0.175
Ag 2a 0.208 0.006 0.818
Ag 2a 0.302 0.952 0.173
Ag 2a 0.203 0.467 0.821
Ag 2a 0.000 0.482 0.499
Ag 2a 0.499 0.978 0.500
Ag 2a 0.827 0.232 0.600
Ag 2a 0.674 0.731 0.403
B 2a 0.606 0.228 0.347
B 2a 0.891 0.732 0.655
B 2a 0.466 0.233 0.006
B 2a 0.001 0.726 0.026
O 2a 0.908 0.732 0.546
O 2a 0.593 0.227 0.456
F 2a 0.043 0.737 0.745
F 2a 0.453 0.228 0.258
F 2a 0.480 0.233 0.897
F 2a 0.150 0.723 0.007
F 2a 0.309 0.571 0.671
F 2a 0.191 0.073 0.327
F 2a 0.379 0.077 0.017
F 2a 0.872 0.728 0.923
F 2a 0.377 0.389 0.015
F 2a 0.007 0.071 0.909
F 2a 0.311 0.887 0.670
F 2a 0.197 0.389 0.330
F 2a 0.093 0.237 0.688
F 2a 0.409 0.730 0.311
F 2a 0.002 0.381 0.908
F 2a 0.383 0.736 0.908
Ag has 2 to 7 O/F at 2.15–2.65 Å (uncounted ones from 2.66); B has 4 O/F at 1.39–1.43 Å.
By those neighbours, the Ag polyhedra share corners and edges with one another and form a three-dimensional network; no two B share an anion. All the bonds between cations and anions together form a three-dimensional network.

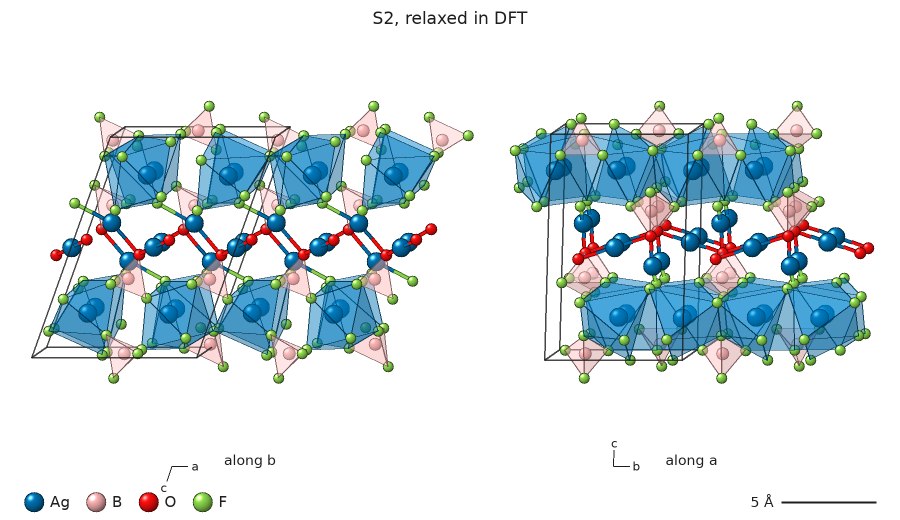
S2, relaxed in DFT, seen along b (left) and along a (right), with its conventional cell outlined. Polyhedra are drawn round Ag and B where four to nine neighbours enclose it.

Volume 12.58 Å³/atom. Energy +2.0 meV/atom above DFT's lowest, where the learned potential had +0.1 above its own lowest of these.
On the final k-mesh, 3×3×2, the largest force is 0.029 eV/Å.
The gap is 1.53 eV, and direct to within 0.005 eV.
The valence top lies at k = (0.000, 0.000, 0.500) in the calculated cell's axes, and is 64% Ag d, 26% O p and 8% F p. Its inverse masses along x, y and z are 0.94, 0.30 and 0.01 per electron mass.
The conduction bottom lies at k = (0.000, 0.000, 0.000) in the calculated cell's axes, and is 37% Ag d, 27% Ag s, 10% F s, 10% O s and 9% O p. Its inverse masses along x, y and z are 1.50, 1.78 and 1.12 per electron mass.
The relaxation and the bands in r²SCAN+rVV10 took 10028 s on 16 CPU cores (Intel(R) Xeon(R) Processor @ 2.80GHz).
In our DFT code, on that code's own k-mesh, r²SCAN without rVV10 gives a gap of 1.57 eV and the hybrid with 33.9% exact exchange 4.55 eV. That share is 1/ε∞, with ε∞ = 2.95 from r²SCAN's linear response for S1, since this one's own ε∞ wasn't calculated. Adding the shift gives 4.51 eV.
The density of states per eV and atom, smeared by 0.1 eV, against the energy in eV from the valence top. An orbital's share counts only what lies in the atoms' spheres. Energies with no states are left out. Columns: total, B p, O p, F p, Ag d.
-8.0: 0.62 0.08 0.00 0.41 0.01
-7.8: 0.84 0.11 0.01 0.55 0.01
-7.6: 0.94 0.13 0.03 0.61 0.01
-7.4: 0.32 0.04 0.02 0.20 0.01
-7.2: 0.22 0.02 0.05 0.08 0.01
-7.0: 0.31 0.03 0.08 0.11 0.01
-6.8: 0.11 0.01 0.03 0.04 0.00
-6.6: 0.01 0.00 0.00 0.00 0.00
-6.4: 0.08 0.00 0.00 0.05 0.00
-6.2: 0.14 0.00 0.00 0.10 0.00
-6.0: 0.37 0.00 0.00 0.26 0.01
-5.8: 0.69 0.00 0.02 0.47 0.03
-5.6: 1.15 0.01 0.04 0.78 0.05
-5.4: 1.12 0.01 0.05 0.74 0.06
-5.2: 1.00 0.01 0.04 0.64 0.07
-5.0: 0.76 0.00 0.03 0.49 0.07
-4.8: 1.03 0.00 0.05 0.67 0.09
-4.6: 1.29 0.01 0.06 0.83 0.13
-4.4: 1.13 0.00 0.05 0.76 0.11
-4.2: 1.24 0.00 0.03 0.90 0.09
-4.0: 1.22 0.00 0.04 0.91 0.07
-3.8: 0.75 0.00 0.07 0.48 0.07
-3.6: 0.37 0.00 0.08 0.12 0.09
-3.4: 0.21 0.00 0.06 0.05 0.06
-3.2: 0.32 0.00 0.05 0.03 0.18
-3.0: 0.41 0.00 0.02 0.03 0.29
-2.8: 0.13 0.00 0.00 0.01 0.09
-2.6: 0.45 0.00 0.01 0.02 0.35
-2.4: 0.88 0.00 0.01 0.04 0.71
-2.2: 1.02 0.00 0.01 0.03 0.84
-2.0: 1.06 0.00 0.02 0.03 0.88
-1.8: 1.29 0.00 0.03 0.04 1.05
-1.6: 1.61 0.00 0.02 0.06 1.34
-1.4: 2.20 0.00 0.02 0.11 1.81
-1.2: 1.36 0.00 0.02 0.10 1.09
-1.0: 0.82 0.00 0.02 0.09 0.62
-0.8: 0.97 0.00 0.03 0.14 0.70
-0.6: 0.33 0.00 0.02 0.04 0.23
-0.4: 0.16 0.00 0.02 0.01 0.10
-0.2: 0.34 0.00 0.06 0.03 0.20
0.0: 0.10 0.00 0.02 0.01 0.06
1.6: 0.01 0.00 0.00 0.00 0.00
1.8: 0.02 0.00 0.00 0.00 0.00
2.0: 0.04 0.00 0.00 0.00 0.01
2.2: 0.05 0.00 0.00 0.00 0.01
2.4: 0.07 0.00 0.00 0.00 0.01
2.6: 0.07 0.00 0.00 0.01 0.01
2.8: 0.09 0.00 0.01 0.01 0.01
3.0: 0.09 0.00 0.01 0.01 0.01
3.2: 0.03 0.00 0.00 0.00 0.00
3.4: 0.09 0.00 0.00 0.01 0.01
3.6: 0.10 0.00 0.01 0.01 0.01
3.8: 0.15 0.00 0.01 0.01 0.01
4.0: 0.08 0.00 0.00 0.01 0.00
4.2: 0.15 0.00 0.01 0.02 0.01
4.4: 0.12 0.00 0.00 0.01 0.01
4.6: 0.17 0.00 0.01 0.02 0.01
4.8: 0.15 0.00 0.00 0.02 0.01
5.0: 0.16 0.00 0.01 0.02 0.01
5.2: 0.18 0.00 0.01 0.02 0.01
5.4: 0.15 0.00 0.00 0.02 0.00
5.6: 0.21 0.00 0.01 0.02 0.01
5.8: 0.21 0.00 0.01 0.02 0.01
6.0: 0.14 0.00 0.00 0.01 0.00
6.2: 0.15 0.00 0.00 0.01 0.00
6.4: 0.18 0.00 0.00 0.01 0.00
6.6: 0.17 0.00 0.00 0.01 0.00
6.8: 0.13 0.00 0.00 0.01 0.00
7.0: 0.10 0.00 0.00 0.01 0.00
7.2: 0.16 0.00 0.00 0.01 0.00
7.4: 0.14 0.00 0.00 0.01 0.00
7.6: 0.17 0.00 0.00 0.01 0.00
7.8: 0.18 0.00 0.00 0.01 0.01
8.0: 0.16 0.00 0.00 0.01 0.00
8.2: 0.20 0.00 0.00 0.01 0.01
8.4: 0.21 0.00 0.00 0.02 0.01
8.6: 0.18 0.00 0.00 0.01 0.00
8.8: 0.24 0.00 0.00 0.02 0.01
9.0: 0.20 0.00 0.00 0.01 0.00
9.2: 0.24 0.01 0.00 0.02 0.01
9.4: 0.22 0.01 0.00 0.02 0.01
9.6: 0.24 0.01 0.00 0.02 0.01
9.8: 0.21 0.01 0.00 0.01 0.01
10.0: 0.23 0.01 0.00 0.01 0.01
10.2: 0.19 0.01 0.00 0.01 0.00
10.4: 0.28 0.01 0.00 0.02 0.01
10.6: 0.28 0.01 0.00 0.02 0.01
10.8: 0.23 0.01 0.00 0.02 0.01
11.0: 0.18 0.01 0.00 0.01 0.01
11.2: 0.30 0.02 0.00 0.02 0.01
11.4: 0.33 0.02 0.00 0.02 0.01
11.6: 0.33 0.02 0.00 0.02 0.01
11.8: 0.29 0.02 0.00 0.02 0.01
12.0: 0.29 0.03 0.01 0.03 0.01
12.2: 0.34 0.04 0.01 0.03 0.01
12.4: 0.30 0.04 0.00 0.03 0.01
12.6: 0.40 0.07 0.01 0.05 0.01

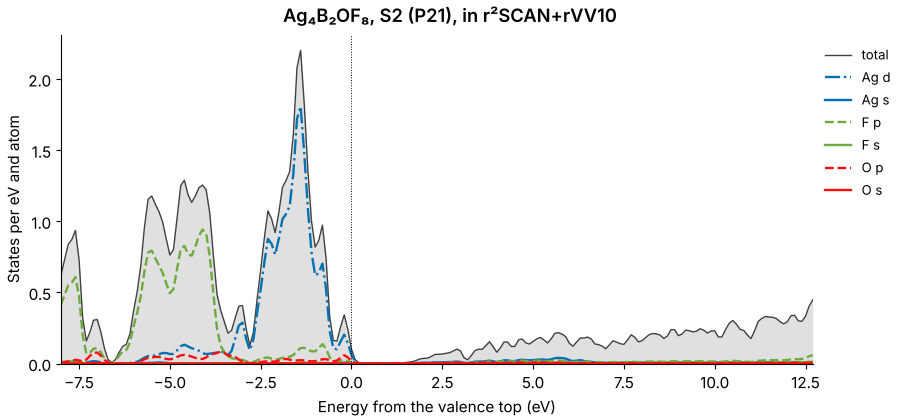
Density of states of S2, smeared by 0.1 eV. The gap on the k-mesh is 1.53 eV. The valence top has most weight on Ag d, and the conduction bottom on Ag d. No bands along a path were calculated for this cell of 60 atoms.

S3, an ordered state, has 60 atoms in the cell that was calculated.
Its relaxation, from the learned potential's structure, with the volume in Å³/atom, the pressure in GPa, the largest force in eV/Å and the energy in meV/atom above the last step's:
12.933 -0.14 0.337 +2.68
12.676 +0.83 0.353 +1.53
12.592 +0.10 0.051 +0.10
12.606 -0.08 0.073 +0.18
12.610 -0.03 0.019 0.00
Relaxed:
P21; a 4.420, b 7.369, c 23.228, α 90.0, β 90.5, γ 90.0
Ag 2a 0.605 0.460 0.089
Ag 2a 0.440 0.948 0.412
Ag 2a 0.605 0.992 0.089
Ag 2a 0.440 0.505 0.412
Ag 2a 0.517 0.476 0.251
Ag 2a 0.517 0.977 0.251
Ag 2a 0.964 0.726 0.301
Ag 2a 0.072 0.226 0.201
B 2a 0.146 0.726 0.174
B 2a 0.881 0.227 0.328
B 2a 0.969 0.726 0.987
B 2a 0.941 0.227 0.497
O 2a 0.746 0.227 0.272
O 2a 0.290 0.726 0.229
F 2a 0.661 0.227 0.373
F 2a 0.354 0.727 0.128
F 2a 0.937 0.727 0.447
F 2a 0.121 0.380 0.044
F 2a 0.064 0.384 0.337
F 2a 0.959 0.883 0.166
F 2a 0.120 0.071 0.044
F 2a 0.756 0.381 0.490
F 2a 0.285 0.726 0.992
F 2a 0.756 0.073 0.490
F 2a 0.064 0.069 0.337
F 2a 0.960 0.570 0.166
F 2a 0.518 0.727 0.344
F 2a 0.501 0.226 0.154
F 2a 0.168 0.227 0.456
F 2a 0.839 0.726 0.041
Ag has 2 to 7 O/F at 2.16–2.61 Å (uncounted ones from 2.64); B has 4 O/F at 1.39–1.43 Å.
By those neighbours, the Ag polyhedra share corners and edges with one another and form sheets; no two B share an anion. All the bonds between cations and anions together form a three-dimensional network.

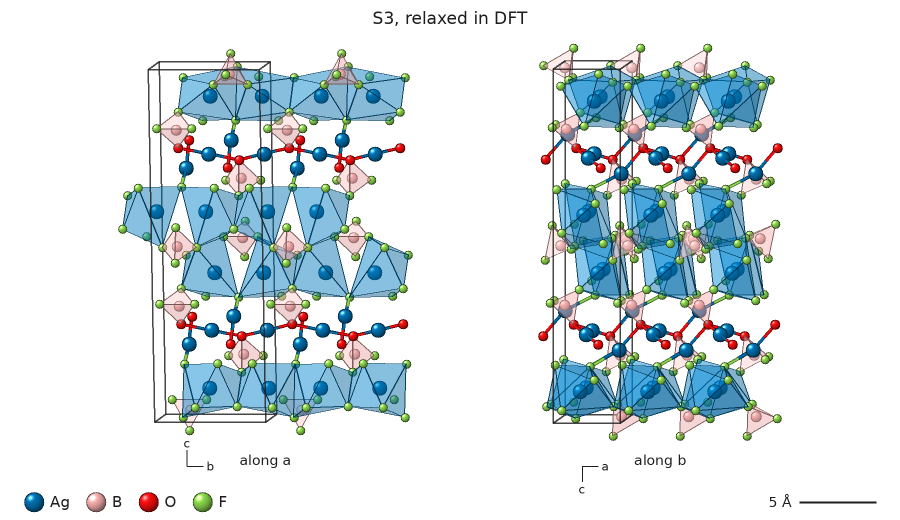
S3, relaxed in DFT, seen along a (left) and along b (right), with its conventional cell outlined. Polyhedra are drawn round Ag and B where four to nine neighbours enclose it.

Volume 12.61 Å³/atom. Energy +2.7 meV/atom above DFT's lowest, where the learned potential had +0.8 above its own lowest of these.
On the final k-mesh, 5×3×1, the largest force is 0.018 eV/Å.
The gap is 1.54 eV, and direct.
The valence top lies at k = (0.000, 0.000, 0.000) in the calculated cell's axes, and is 65% Ag d, 26% O p and 8% F p, 2-fold degenerate or nearly so. Its inverse masses along x, y and z, as a mean over those bands, are 0.96, 0.28 and -0.01 per electron mass.
The conduction bottom lies at k = (0.000, 0.000, 0.000) in the calculated cell's axes, and is 37% Ag d, 27% Ag s, 10% F s, 10% O s and 9% O p. Its inverse masses along x, y and z are 1.50, 1.79 and 1.06 per electron mass.
The relaxation and the bands in r²SCAN+rVV10 took 5414 s on 16 CPU cores (AMD EPYC).
In our DFT code, on that code's own k-mesh, r²SCAN without rVV10 gives a gap of 1.58 eV and the hybrid with 33.9% exact exchange 4.57 eV. That share is 1/ε∞, with ε∞ = 2.95 from r²SCAN's linear response for S1, since this one's own ε∞ wasn't calculated. Adding the shift gives 4.53 eV.
The density of states per eV and atom, smeared by 0.1 eV, against the energy in eV from the valence top. An orbital's share counts only what lies in the atoms' spheres. Energies with no states are left out. Columns: total, B p, O p, F p, Ag d.
-8.0: 0.68 0.09 0.00 0.46 0.01
-7.8: 0.69 0.09 0.01 0.45 0.01
-7.6: 0.95 0.13 0.03 0.61 0.01
-7.4: 0.39 0.05 0.01 0.25 0.00
-7.2: 0.18 0.02 0.04 0.07 0.01
-7.0: 0.34 0.04 0.08 0.12 0.02
-6.8: 0.14 0.01 0.03 0.05 0.00
-6.6: 0.01 0.00 0.00 0.00 0.00
-6.4: 0.04 0.00 0.00 0.03 0.00
-6.2: 0.16 0.00 0.00 0.12 0.00
-6.0: 0.34 0.00 0.00 0.25 0.01
-5.8: 0.65 0.00 0.01 0.45 0.02
-5.6: 1.04 0.01 0.04 0.70 0.05
-5.4: 1.21 0.01 0.05 0.80 0.06
-5.2: 1.06 0.01 0.04 0.69 0.07
-5.0: 0.86 0.00 0.03 0.56 0.07
-4.8: 1.02 0.00 0.04 0.67 0.09
-4.6: 1.15 0.00 0.06 0.74 0.11
-4.4: 1.10 0.00 0.05 0.72 0.11
-4.2: 1.31 0.00 0.04 0.94 0.10
-4.0: 1.22 0.00 0.04 0.92 0.07
-3.8: 0.72 0.00 0.07 0.46 0.07
-3.6: 0.42 0.00 0.09 0.16 0.09
-3.4: 0.23 0.00 0.06 0.06 0.06
-3.2: 0.26 0.00 0.05 0.03 0.12
-3.0: 0.43 0.00 0.02 0.03 0.30
-2.8: 0.16 0.00 0.00 0.01 0.12
-2.6: 0.38 0.00 0.01 0.02 0.30
-2.4: 0.88 0.00 0.01 0.04 0.71
-2.2: 1.08 0.00 0.01 0.04 0.90
-2.0: 1.08 0.00 0.02 0.03 0.90
-1.8: 1.22 0.00 0.03 0.04 0.99
-1.6: 1.62 0.00 0.02 0.06 1.34
-1.4: 2.17 0.00 0.02 0.10 1.79
-1.2: 1.38 0.00 0.02 0.10 1.11
-1.0: 0.86 0.00 0.02 0.09 0.65
-0.8: 0.88 0.00 0.03 0.12 0.63
-0.6: 0.44 0.00 0.02 0.06 0.31
-0.4: 0.16 0.00 0.02 0.02 0.10
-0.2: 0.34 0.00 0.06 0.03 0.20
0.0: 0.10 0.00 0.02 0.01 0.06
1.6: 0.01 0.00 0.00 0.00 0.00
1.8: 0.01 0.00 0.00 0.00 0.00
2.0: 0.05 0.00 0.00 0.00 0.01
2.2: 0.05 0.00 0.00 0.00 0.01
2.4: 0.07 0.00 0.01 0.00 0.01
2.6: 0.07 0.00 0.00 0.00 0.01
2.8: 0.05 0.00 0.00 0.00 0.00
3.0: 0.11 0.00 0.01 0.01 0.01
3.2: 0.07 0.00 0.01 0.01 0.01
3.4: 0.06 0.00 0.00 0.00 0.00
3.6: 0.09 0.00 0.00 0.01 0.01
3.8: 0.15 0.00 0.01 0.01 0.01
4.0: 0.10 0.00 0.00 0.01 0.01
4.2: 0.12 0.00 0.01 0.01 0.01
4.4: 0.15 0.00 0.01 0.02 0.01
4.6: 0.13 0.00 0.01 0.02 0.01
4.8: 0.18 0.00 0.01 0.02 0.01
5.0: 0.18 0.00 0.01 0.02 0.01
5.2: 0.14 0.00 0.01 0.02 0.01
5.4: 0.18 0.00 0.01 0.02 0.01
5.6: 0.24 0.00 0.01 0.02 0.01
5.8: 0.16 0.00 0.01 0.02 0.00
6.0: 0.12 0.00 0.00 0.01 0.00
6.2: 0.18 0.00 0.00 0.02 0.00
6.4: 0.20 0.00 0.00 0.01 0.01
6.6: 0.17 0.00 0.00 0.01 0.00
6.8: 0.12 0.00 0.00 0.01 0.00
7.0: 0.15 0.00 0.00 0.01 0.00
7.2: 0.14 0.00 0.00 0.01 0.00
7.4: 0.11 0.00 0.00 0.01 0.00
7.6: 0.15 0.00 0.00 0.01 0.00
7.8: 0.16 0.00 0.00 0.01 0.00
8.0: 0.26 0.00 0.00 0.02 0.01
8.2: 0.20 0.00 0.00 0.01 0.01
8.4: 0.17 0.00 0.00 0.01 0.00
8.6: 0.15 0.00 0.00 0.01 0.00
8.8: 0.20 0.00 0.00 0.01 0.00
9.0: 0.20 0.00 0.00 0.01 0.00
9.2: 0.25 0.01 0.00 0.02 0.01
9.4: 0.25 0.01 0.00 0.02 0.01
9.6: 0.26 0.01 0.00 0.02 0.01
9.8: 0.22 0.00 0.00 0.01 0.01
10.0: 0.16 0.00 0.00 0.01 0.00
10.2: 0.22 0.01 0.00 0.01 0.01
10.4: 0.30 0.01 0.00 0.02 0.01
10.6: 0.22 0.01 0.00 0.02 0.01
10.8: 0.28 0.01 0.00 0.02 0.01
11.0: 0.29 0.01 0.01 0.02 0.01
11.2: 0.24 0.01 0.00 0.02 0.01
11.4: 0.27 0.01 0.00 0.02 0.01
11.6: 0.27 0.02 0.00 0.02 0.01
11.8: 0.31 0.02 0.00 0.02 0.01
12.0: 0.29 0.03 0.01 0.02 0.01
12.2: 0.32 0.04 0.00 0.03 0.01
12.4: 0.37 0.05 0.00 0.04 0.01
12.6: 0.44 0.08 0.01 0.05 0.01

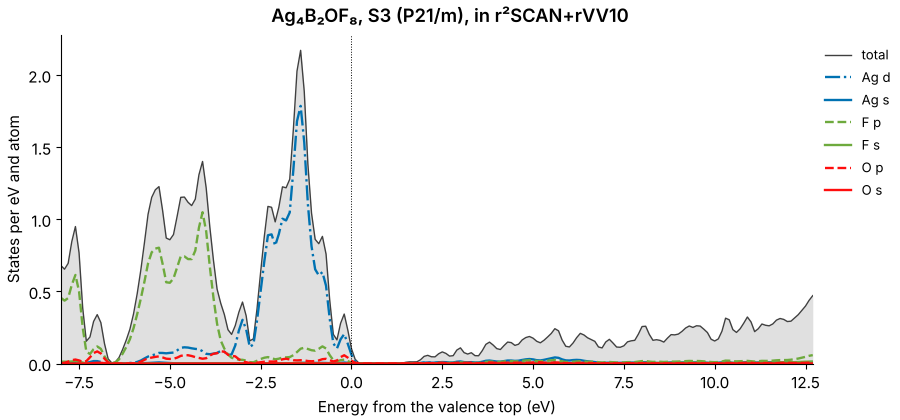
Density of states of S3, smeared by 0.1 eV. The gap on the k-mesh is 1.54 eV. The valence top has most weight on Ag d, and the conduction bottom on Ag d. No bands along a path were calculated for this cell of 60 atoms.

S34, an ordered state of polymorph S38, has 30 atoms in the cell that was calculated.
Its relaxation, from the learned potential's structure, with the volume in Å³/atom, the pressure in GPa, the largest force in eV/Å and the energy in meV/atom above the last step's:
12.810 -0.25 0.335 +5.88
12.555 +0.71 0.336 +4.19
12.455 +0.49 0.226 +2.70
12.350 -0.20 0.269 +2.08
12.384 -0.09 0.107 +1.70
12.397 -0.12 0.164 +1.57
12.365 -0.22 0.137 +1.33
12.293 -0.42 0.269 +1.21
12.266 -0.03 0.197 +1.03
12.269 +0.24 0.257 +1.03
12.250 -0.28 0.223 +0.73
12.243 +0.05 0.382 +0.91
12.268 +0.27 0.292 +0.72
12.247 +0.04 0.276 +0.61
12.253 -0.16 0.167 +0.41
12.264 -0.21 0.202 +0.28
12.248 +0.10 0.087 +0.19
12.246 -0.09 0.076 +0.16
12.255 -0.06 0.088 +0.13
12.249 -0.13 0.139 +0.06
12.254 +0.04 0.072 +0.06
12.237 +0.01 0.064 +0.05
12.239 -0.06 0.082 +0.03
12.233 -0.09 0.052 +0.04
12.241 +0.06 0.034 0.00
Relaxed:
P1; a 6.671, b 6.676, c 9.383, α 95.9, β 96.7, γ 116.1
Ag 0.235 0.456 0.070
Ag 0.697 0.409 0.930
Ag 0.462 0.932 0.001
Ag 0.961 0.932 0.000
Ag 0.026 0.711 0.336
Ag 0.377 0.531 0.667
Ag 0.558 0.335 0.334
Ag 0.908 0.154 0.663
B 0.983 0.202 0.336
B 0.301 0.009 0.646
B 0.633 0.857 0.353
B 0.951 0.665 0.664
O 0.837 0.054 0.418
O 0.096 0.813 0.581
F 0.799 0.456 0.574
F 0.572 0.701 0.450
F 0.362 0.166 0.550
F 0.136 0.410 0.426
F 0.425 0.234 0.086
F 0.889 0.195 0.903
F 0.277 0.121 0.778
F 0.863 0.250 0.220
F 0.072 0.617 0.780
F 0.657 0.745 0.223
F 0.116 0.113 0.271
F 0.482 0.957 0.685
F 0.452 0.909 0.314
F 0.817 0.753 0.729
F 0.046 0.675 0.096
F 0.509 0.637 0.915
Ag has 2 to 7 O/F at 2.21–2.73 Å (uncounted ones from 2.60); B has 4 O/F at 1.41–1.43 Å.
By those neighbours, the Ag polyhedra share corners and edges with one another and form a three-dimensional network; the B polyhedra share corners with one another and form isolated groups. All the bonds between cations and anions together form a three-dimensional network.

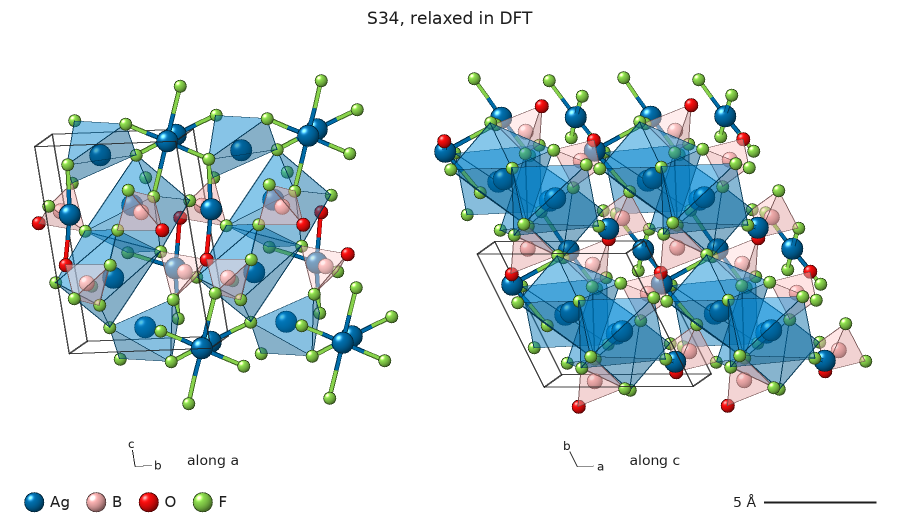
S34, relaxed in DFT, seen along a (left) and along c (right), with its conventional cell outlined. Polyhedra are drawn round Ag and B where four to nine neighbours enclose it.

Volume 12.24 Å³/atom. Energy +4.0 meV/atom above DFT's lowest, where the learned potential had +5.8 above its own lowest of these.
On the final k-mesh, 4×4×3, the largest force is 0.035 eV/Å.
The gap is 1.39 eV, and direct to within 0.005 eV.
The valence top lies at Γ, and is 73% Ag d and 25% F p. Its inverse masses along x, y and z are 0.80, 0.32 and 0.01 per electron mass.
The conduction bottom lies at Γ, and is 48% Ag s, 21% F s, 18% Ag d and 7% F p. Its inverse masses along x, y and z are 2.03, 1.60 and 1.64 per electron mass.
The relaxation and the bands in r²SCAN+rVV10 took 6499 s on 16 CPU cores (AMD EPYC).
In our DFT code, on that code's own k-mesh, r²SCAN without rVV10 gives a gap of 1.44 eV and the hybrid with 33.9% exact exchange 4.81 eV. That share is 1/ε∞, with ε∞ = 2.95 from r²SCAN's linear response for S1, since this one's own ε∞ wasn't calculated. Adding the shift gives 4.76 eV.
The bands nearest the valence top, in eV from it:
Γ: -0.88 -0.77 -0.72 -0.64 -0.63 -0.38 -0.30 0.00 1.39 3.81 4.08 5.38 5.71 5.99 6.23 6.45
X: -0.86 -0.79 -0.73 -0.64 -0.63 -0.45 -0.26 0.00 1.78 2.83 4.74 5.42 5.72 5.90 6.34 6.41
Y: -0.84 -0.83 -0.71 -0.57 -0.51 -0.42 -0.30 -0.20 2.75 3.23 4.09 4.52 5.33 5.42 5.69 6.58
Z: -0.85 -0.80 -0.74 -0.68 -0.52 -0.40 -0.21 -0.20 2.84 2.95 4.00 4.35 5.18 5.62 5.78 6.07
R_2: -0.85 -0.83 -0.70 -0.64 -0.50 -0.43 -0.41 -0.29 3.43 3.45 4.02 4.25 4.76 4.81 6.19 6.55
T_2: -0.89 -0.85 -0.70 -0.66 -0.49 -0.39 -0.35 -0.32 3.21 3.27 4.50 4.65 4.67 4.79 6.04 6.60
U_2: -0.90 -0.80 -0.72 -0.69 -0.58 -0.36 -0.21 -0.18 2.91 3.14 3.81 3.98 5.52 5.54 5.92 6.12
V_2: -0.87 -0.85 -0.72 -0.59 -0.45 -0.39 -0.34 -0.19 2.96 3.22 3.64 4.91 5.10 5.36 5.95 6.47
0.5 of the way from Γ to X: -0.87 -0.78 -0.73 -0.64 -0.63 -0.42 -0.28 0.00 1.55 3.24 4.52 5.40 5.72 5.94 6.29 6.43
0.5 of the way from Y to Γ: -0.86 -0.83 -0.79 -0.68 -0.51 -0.33 -0.26 -0.15 1.85 3.89 4.12 4.80 5.28 5.75 6.04 6.15
0.5 of the way from Γ to Z: -0.90 -0.74 -0.73 -0.70 -0.54 -0.41 -0.26 -0.07 1.80 3.87 4.21 4.30 5.50 5.69 5.95 6.28
0.5 of the way from R_2 to Γ: -0.90 -0.78 -0.74 -0.68 -0.53 -0.37 -0.23 -0.19 2.09 3.51 4.52 4.87 5.09 5.27 6.30 6.49
0.5 of the way from Γ to T_2: -0.89 -0.78 -0.73 -0.69 -0.50 -0.38 -0.23 -0.19 1.95 3.94 4.25 4.82 5.13 5.31 6.17 6.62
0.5 of the way from U_2 to Γ: -0.92 -0.74 -0.72 -0.70 -0.57 -0.42 -0.23 -0.08 1.87 3.61 4.33 4.41 5.52 5.66 5.96 6.32
0.5 of the way from Γ to V_2: -0.88 -0.86 -0.79 -0.68 -0.52 -0.31 -0.26 -0.15 1.90 3.60 4.33 4.90 5.29 5.69 6.02 6.17
The density of states per eV and atom, smeared by 0.1 eV, against the energy in eV from the valence top. An orbital's share counts only what lies in the atoms' spheres. Energies with no states are left out. Columns: total, B p, O p, F p, Ag d.
-8.0: 0.77 0.12 0.08 0.41 0.01
-7.8: 0.65 0.09 0.05 0.38 0.01
-7.6: 0.36 0.05 0.02 0.22 0.00
-7.4: 0.46 0.06 0.01 0.31 0.00
-7.2: 0.60 0.08 0.02 0.41 0.01
-7.0: 0.20 0.03 0.01 0.13 0.00
-6.6: 0.01 0.00 0.00 0.00 0.00
-6.4: 0.18 0.00 0.01 0.11 0.00
-6.2: 0.40 0.01 0.02 0.25 0.01
-6.0: 0.12 0.00 0.01 0.08 0.00
-5.8: 0.57 0.00 0.01 0.39 0.02
-5.6: 0.96 0.01 0.01 0.66 0.03
-5.4: 0.91 0.01 0.02 0.62 0.04
-5.2: 0.82 0.01 0.03 0.54 0.05
-5.0: 0.66 0.00 0.02 0.43 0.05
-4.8: 0.76 0.01 0.03 0.49 0.07
-4.6: 1.24 0.01 0.04 0.82 0.11
-4.4: 1.50 0.01 0.05 1.01 0.13
-4.2: 1.40 0.01 0.04 0.97 0.11
-4.0: 1.35 0.01 0.04 0.97 0.10
-3.8: 1.03 0.01 0.07 0.71 0.07
-3.6: 0.63 0.01 0.10 0.36 0.04
-3.4: 0.12 0.00 0.02 0.06 0.01
-3.0: 0.06 0.00 0.02 0.01 0.01
-2.8: 0.25 0.00 0.09 0.06 0.04
-2.6: 0.11 0.00 0.03 0.02 0.04
-2.4: 0.41 0.00 0.11 0.05 0.17
-2.2: 0.53 0.00 0.02 0.03 0.39
-2.0: 0.86 0.00 0.01 0.04 0.68
-1.8: 1.51 0.00 0.01 0.06 1.25
-1.6: 2.32 0.00 0.01 0.10 1.93
-1.4: 2.84 0.00 0.02 0.13 2.39
-1.2: 1.63 0.00 0.04 0.10 1.34
-1.0: 0.88 0.00 0.02 0.09 0.69
-0.8: 0.89 0.00 0.01 0.14 0.66
-0.6: 0.60 0.00 0.01 0.09 0.43
-0.4: 0.58 0.00 0.02 0.09 0.41
-0.2: 0.45 0.00 0.01 0.09 0.31
0.0: 0.08 0.00 0.00 0.02 0.05
1.4: 0.01 0.00 0.00 0.00 0.00
1.6: 0.01 0.00 0.00 0.00 0.00
1.8: 0.04 0.00 0.00 0.00 0.00
2.0: 0.05 0.00 0.00 0.00 0.00
2.2: 0.04 0.00 0.00 0.00 0.00
2.4: 0.02 0.00 0.00 0.00 0.00
2.6: 0.03 0.00 0.00 0.00 0.00
2.8: 0.08 0.00 0.00 0.01 0.00
3.0: 0.07 0.00 0.00 0.01 0.00
3.2: 0.07 0.00 0.00 0.01 0.00
3.4: 0.09 0.00 0.00 0.01 0.00
3.6: 0.08 0.00 0.00 0.01 0.00
3.8: 0.15 0.00 0.00 0.02 0.01
4.0: 0.12 0.00 0.00 0.02 0.01
4.2: 0.15 0.00 0.00 0.02 0.01
4.4: 0.13 0.00 0.00 0.02 0.01
4.6: 0.13 0.00 0.00 0.02 0.01
4.8: 0.14 0.00 0.00 0.02 0.01
5.0: 0.09 0.00 0.00 0.01 0.00
5.2: 0.10 0.00 0.00 0.02 0.00
5.4: 0.12 0.00 0.00 0.02 0.00
5.6: 0.18 0.00 0.00 0.02 0.01
5.8: 0.17 0.00 0.00 0.02 0.00
6.0: 0.19 0.00 0.00 0.02 0.00
6.2: 0.19 0.00 0.00 0.02 0.00
6.4: 0.13 0.00 0.00 0.01 0.00
6.6: 0.11 0.00 0.00 0.01 0.00
6.8: 0.10 0.00 0.00 0.01 0.00
7.0: 0.08 0.00 0.00 0.01 0.00
7.2: 0.14 0.00 0.00 0.01 0.00
7.4: 0.20 0.00 0.00 0.02 0.00
7.6: 0.19 0.00 0.00 0.02 0.00
7.8: 0.17 0.00 0.00 0.01 0.00
8.0: 0.20 0.00 0.00 0.02 0.00
8.2: 0.24 0.00 0.00 0.02 0.00
8.4: 0.17 0.00 0.00 0.01 0.00
8.6: 0.21 0.00 0.00 0.02 0.00
8.8: 0.24 0.00 0.00 0.02 0.00
9.0: 0.20 0.00 0.00 0.02 0.00
9.2: 0.27 0.00 0.00 0.02 0.01
9.4: 0.24 0.00 0.00 0.02 0.01
9.6: 0.24 0.00 0.00 0.02 0.01
9.8: 0.21 0.00 0.00 0.02 0.01
10.0: 0.22 0.01 0.00 0.02 0.01
10.2: 0.27 0.01 0.00 0.02 0.01
10.4: 0.26 0.01 0.00 0.02 0.01
10.6: 0.30 0.02 0.00 0.02 0.01
10.8: 0.28 0.02 0.00 0.02 0.01
11.0: 0.28 0.02 0.00 0.02 0.01
11.2: 0.28 0.03 0.00 0.03 0.01
11.4: 0.32 0.04 0.00 0.03 0.01
11.6: 0.34 0.05 0.00 0.03 0.01
11.8: 0.34 0.05 0.00 0.03 0.01
12.0: 0.35 0.05 0.00 0.04 0.01
12.2: 0.38 0.05 0.00 0.04 0.01
12.4: 0.38 0.05 0.00 0.04 0.01
12.6: 0.35 0.04 0.00 0.04 0.01
12.8: 0.35 0.05 0.00 0.04 0.01
13.0: 0.33 0.05 0.00 0.03 0.01

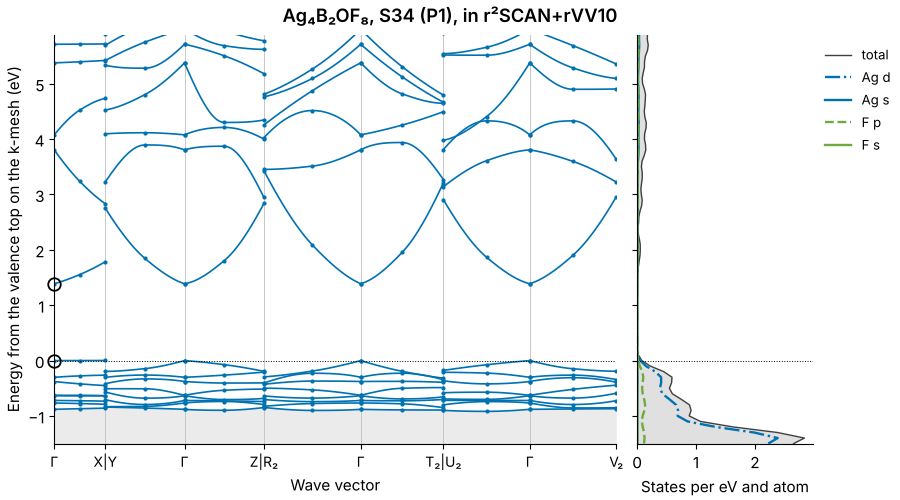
Bands and density of states of S34, in its cell of 30 atoms. The gap is 1.39 eV and direct. The valence top lies at Γ with most weight on Ag d, and the conduction bottom at Γ with most on Ag s. Dots are calculated levels and lines join them in order of energy; only 16 bands round the valence top were kept, and any others lie in the grey areas. Rings mark the band edges.

S38, an ordered state, has 30 atoms in the cell that was calculated.
Its relaxation, from the learned potential's structure, with the volume in Å³/atom, the pressure in GPa, the largest force in eV/Å and the energy in meV/atom above the last step's:
12.805 -0.26 0.330 +5.59
12.550 +0.80 0.332 +4.21
12.441 +0.26 0.074 +2.35
12.362 -0.18 0.233 +1.76
12.356 -0.44 0.253 +1.41
12.348 -0.28 0.145 +0.95
12.257 -0.52 0.289 +1.05
12.261 -0.04 0.139 +0.64
12.204 +0.17 0.402 +1.15
12.234 -0.10 0.283 +0.64
12.232 -0.07 0.422 +1.12
12.267 +0.13 0.243 +0.46
12.231 -0.38 0.349 +0.67
12.243 +0.01 0.129 +0.43
12.239 -0.25 0.149 +0.36
12.252 -0.12 0.176 +0.31
12.232 +0.04 0.133 +0.20
12.236 -0.01 0.106 +0.15
12.246 -0.08 0.109 +0.10
12.253 -0.10 0.105 +0.07
12.244 -0.02 0.058 +0.08
12.255 -0.03 0.058 +0.02
12.238 -0.06 0.068 +0.05
12.241 -0.01 0.027 0.00
Relaxed:
P1; a 6.671, b 6.678, c 9.382, α 95.9, β 96.7, γ 116.1
Ag 0.247 0.462 0.074
Ag 0.711 0.418 0.938
Ag 0.483 0.942 0.006
Ag 0.983 0.941 0.005
Ag 0.039 0.718 0.342
Ag 0.386 0.535 0.673
Ag 0.568 0.342 0.339
Ag 0.916 0.159 0.669
B 0.995 0.208 0.342
B 0.311 0.014 0.652
B 0.645 0.863 0.359
B 0.961 0.669 0.670
O 0.850 0.060 0.424
O 0.106 0.817 0.587
F 0.809 0.460 0.580
F 0.584 0.707 0.456
F 0.372 0.170 0.556
F 0.147 0.417 0.432
F 0.436 0.237 0.091
F 0.897 0.198 0.909
F 0.287 0.126 0.783
F 0.873 0.256 0.226
F 0.082 0.622 0.786
F 0.669 0.751 0.228
F 0.128 0.120 0.277
F 0.492 0.962 0.692
F 0.464 0.916 0.320
F 0.827 0.757 0.734
F 0.060 0.681 0.103
F 0.522 0.641 0.920
Ag has 2 to 7 O/F at 2.21–2.74 Å (uncounted ones from 2.64); B has 4 O/F at 1.41–1.43 Å.
By those neighbours, the Ag polyhedra share corners and edges with one another and form a three-dimensional network; the B polyhedra share corners with one another and form isolated groups. All the bonds between cations and anions together form a three-dimensional network.

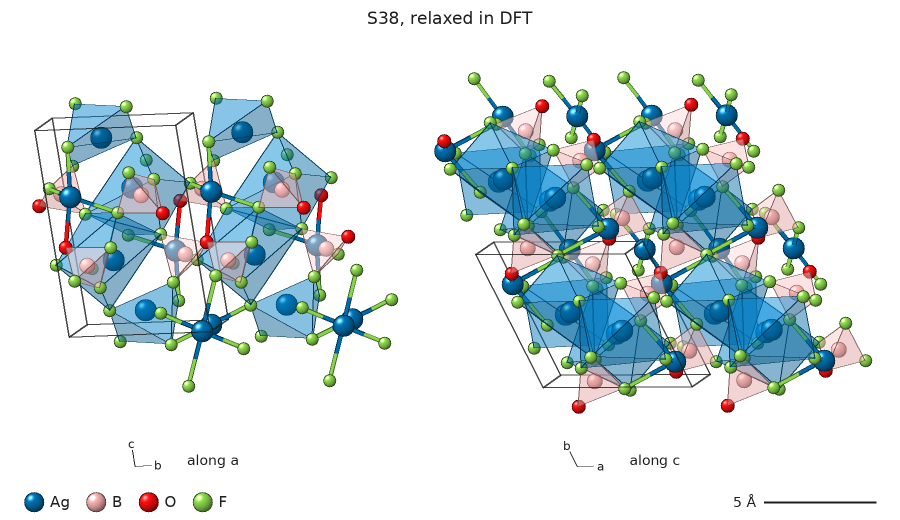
S38, relaxed in DFT, seen along a (left) and along c (right), with its conventional cell outlined. Polyhedra are drawn round Ag and B where four to nine neighbours enclose it.

Volume 12.24 Å³/atom. Energy +3.9 meV/atom above DFT's lowest, where the learned potential had +5.9 above its own lowest of these.
On the final k-mesh, 4×4×3, the largest force is 0.026 eV/Å.
The gap is 1.38 eV, and direct to within 0.005 eV.
The valence top lies at X, and is 73% Ag d and 25% F p. Its inverse masses along x, y and z are 0.80, 0.33 and 0.02 per electron mass.
The conduction bottom lies at Γ, and is 48% Ag s, 22% F s, 18% Ag d and 7% F p. Its inverse masses along x, y and z are 2.02, 1.58 and 1.63 per electron mass.
The relaxation and the bands in r²SCAN+rVV10 took 6588 s on 16 CPU cores (Intel(R) Xeon(R) Processor).
In our DFT code, on that code's own k-mesh, r²SCAN without rVV10 gives a gap of 1.43 eV and the hybrid with 33.9% exact exchange 4.80 eV. That share is 1/ε∞, with ε∞ = 2.95 from r²SCAN's linear response for S1, since this one's own ε∞ wasn't calculated. Adding the shift gives 4.75 eV.
The bands nearest the valence top, in eV from it:
Γ: -0.88 -0.77 -0.73 -0.63 -0.63 -0.38 -0.31 0.00 1.38 3.80 4.07 5.38 5.71 5.98 6.23 6.46
X: -0.86 -0.79 -0.74 -0.64 -0.63 -0.45 -0.27 0.00 1.78 2.83 4.73 5.42 5.72 5.90 6.34 6.41
Y: -0.84 -0.84 -0.71 -0.56 -0.51 -0.42 -0.31 -0.20 2.75 3.23 4.09 4.52 5.34 5.42 5.70 6.58
Z: -0.85 -0.79 -0.75 -0.69 -0.51 -0.40 -0.21 -0.19 2.84 2.94 4.00 4.34 5.18 5.63 5.77 6.07
R_2: -0.85 -0.83 -0.71 -0.63 -0.50 -0.43 -0.40 -0.30 3.42 3.45 4.03 4.25 4.77 4.82 6.19 6.55
T_2: -0.89 -0.86 -0.71 -0.65 -0.49 -0.40 -0.35 -0.32 3.20 3.27 4.50 4.64 4.68 4.80 6.04 6.58
U_2: -0.90 -0.80 -0.73 -0.69 -0.58 -0.36 -0.21 -0.19 2.91 3.13 3.81 3.97 5.52 5.55 5.92 6.11
V_2: -0.88 -0.85 -0.73 -0.58 -0.45 -0.39 -0.35 -0.19 2.95 3.23 3.63 4.90 5.10 5.36 5.95 6.49
0.2 of the way from Γ to X: -0.88 -0.77 -0.73 -0.63 -0.63 -0.39 -0.30 0.00 1.41 3.63 4.23 5.38 5.72 5.97 6.25 6.46
0.4 of the way from Γ to X: -0.88 -0.78 -0.73 -0.64 -0.63 -0.41 -0.28 0.00 1.49 3.36 4.43 5.39 5.72 5.95 6.28 6.44
0.6 of the way from Γ to X: -0.87 -0.78 -0.74 -0.64 -0.63 -0.43 -0.27 0.00 1.61 3.11 4.59 5.41 5.72 5.92 6.31 6.43
0.8 of the way from Γ to X: -0.87 -0.79 -0.74 -0.64 -0.63 -0.45 -0.27 0.00 1.73 2.91 4.70 5.42 5.72 5.91 6.34 6.41
0.2 of the way from Y to Γ: -0.85 -0.83 -0.74 -0.62 -0.50 -0.36 -0.30 -0.21 2.43 3.56 4.05 4.54 5.30 5.50 5.77 6.45
0.4 of the way from Y to Γ: -0.86 -0.82 -0.80 -0.67 -0.50 -0.33 -0.25 -0.20 2.02 3.91 4.04 4.63 5.28 5.66 5.94 6.25
0.6 of the way from Y to Γ: -0.86 -0.83 -0.80 -0.68 -0.52 -0.34 -0.28 -0.10 1.68 3.86 4.13 5.05 5.30 5.83 6.07 6.17
0.8 of the way from Y to Γ: -0.88 -0.79 -0.75 -0.68 -0.57 -0.36 -0.30 -0.03 1.46 3.81 4.10 5.34 5.63 5.78 6.15 6.37
0.2 of the way from Γ to Z: -0.89 -0.76 -0.73 -0.66 -0.59 -0.38 -0.30 -0.01 1.45 3.81 4.10 5.09 5.72 5.89 6.19 6.39
0.4 of the way from Γ to Z: -0.90 -0.75 -0.73 -0.69 -0.55 -0.40 -0.28 -0.05 1.65 3.84 4.17 4.58 5.60 5.73 6.05 6.32
0.6 of the way from Γ to Z: -0.89 -0.76 -0.74 -0.70 -0.52 -0.41 -0.26 -0.10 1.98 3.89 4.00 4.27 5.41 5.65 5.88 6.24
0.8 of the way from Γ to Z: -0.87 -0.78 -0.75 -0.69 -0.51 -0.41 -0.24 -0.16 2.40 3.43 3.96 4.33 5.25 5.63 5.78 6.13
0.2 of the way from R_2 to Γ: -0.89 -0.79 -0.72 -0.60 -0.56 -0.42 -0.32 -0.30 2.91 3.58 4.27 4.40 4.79 4.89 6.22 6.54
0.4 of the way from R_2 to Γ: -0.90 -0.78 -0.74 -0.66 -0.54 -0.37 -0.26 -0.24 2.35 3.51 4.52 4.72 4.94 5.11 6.27 6.50
0.6 of the way from R_2 to Γ: -0.90 -0.79 -0.75 -0.69 -0.52 -0.38 -0.23 -0.13 1.85 3.53 4.45 5.00 5.30 5.44 6.31 6.48
0.8 of the way from R_2 to Γ: -0.89 -0.78 -0.74 -0.70 -0.54 -0.39 -0.27 -0.03 1.51 3.67 4.25 5.24 5.63 5.77 6.25 6.51
0.2 of the way from Γ to T_2: -0.89 -0.78 -0.74 -0.70 -0.54 -0.38 -0.28 -0.03 1.48 3.83 4.11 5.23 5.63 5.79 6.22 6.52
0.4 of the way from Γ to T_2: -0.90 -0.79 -0.74 -0.70 -0.51 -0.37 -0.24 -0.13 1.75 3.90 4.19 4.96 5.31 5.47 6.19 6.59
0.6 of the way from Γ to T_2: -0.89 -0.78 -0.73 -0.67 -0.51 -0.38 -0.26 -0.23 2.17 3.94 4.31 4.69 4.98 5.17 6.13 6.63
0.8 of the way from Γ to T_2: -0.89 -0.80 -0.73 -0.61 -0.53 -0.41 -0.32 -0.27 2.69 3.72 4.42 4.60 4.76 4.92 6.07 6.61
0.2 of the way from U_2 to Γ: -0.90 -0.78 -0.73 -0.69 -0.58 -0.38 -0.21 -0.16 2.50 3.56 3.69 4.15 5.54 5.54 5.86 6.18
0.4 of the way from U_2 to Γ: -0.92 -0.75 -0.73 -0.70 -0.58 -0.41 -0.22 -0.10 2.06 3.61 4.09 4.35 5.50 5.61 5.89 6.28
0.6 of the way from U_2 to Γ: -0.91 -0.74 -0.73 -0.69 -0.57 -0.42 -0.24 -0.05 1.70 3.62 4.34 4.63 5.58 5.71 6.05 6.34
0.8 of the way from U_2 to Γ: -0.89 -0.76 -0.73 -0.67 -0.59 -0.40 -0.28 -0.01 1.46 3.71 4.19 5.11 5.72 5.86 6.21 6.39
0.2 of the way from Γ to V_2: -0.89 -0.80 -0.75 -0.68 -0.57 -0.36 -0.30 -0.03 1.47 3.71 4.20 5.35 5.63 5.79 6.13 6.36
0.4 of the way from Γ to V_2: -0.88 -0.84 -0.79 -0.68 -0.54 -0.33 -0.28 -0.10 1.72 3.62 4.35 5.08 5.31 5.81 6.01 6.17
0.6 of the way from Γ to V_2: -0.87 -0.86 -0.80 -0.67 -0.50 -0.30 -0.25 -0.20 2.10 3.58 4.17 4.84 5.26 5.55 5.98 6.26
0.8 of the way from Γ to V_2: -0.88 -0.85 -0.76 -0.63 -0.45 -0.34 -0.32 -0.21 2.56 3.56 3.70 4.88 5.17 5.39 5.95 6.46
The density of states per eV and atom, smeared by 0.1 eV, against the energy in eV from the valence top. An orbital's share counts only what lies in the atoms' spheres. Energies with no states are left out. Columns: total, B p, O p, F p, Ag d.
-8.0: 0.76 0.12 0.08 0.41 0.01
-7.8: 0.65 0.09 0.05 0.38 0.01
-7.6: 0.37 0.05 0.02 0.23 0.00
-7.4: 0.44 0.06 0.01 0.30 0.00
-7.2: 0.60 0.08 0.02 0.40 0.01
-7.0: 0.22 0.03 0.01 0.15 0.00
-6.4: 0.17 0.00 0.01 0.10 0.00
-6.2: 0.41 0.01 0.02 0.25 0.01
-6.0: 0.13 0.00 0.01 0.08 0.00
-5.8: 0.56 0.00 0.01 0.38 0.01
-5.6: 0.96 0.01 0.01 0.66 0.03
-5.4: 0.92 0.01 0.02 0.63 0.04
-5.2: 0.83 0.01 0.03 0.55 0.05
-5.0: 0.67 0.00 0.02 0.43 0.05
-4.8: 0.76 0.01 0.03 0.49 0.07
-4.6: 1.25 0.01 0.04 0.82 0.11
-4.4: 1.51 0.01 0.05 1.01 0.13
-4.2: 1.40 0.01 0.04 0.98 0.11
-4.0: 1.35 0.01 0.04 0.97 0.09
-3.8: 1.01 0.01 0.07 0.70 0.06
-3.6: 0.63 0.01 0.11 0.36 0.04
-3.4: 0.11 0.00 0.02 0.06 0.01
-3.0: 0.06 0.00 0.02 0.01 0.01
-2.8: 0.25 0.00 0.09 0.06 0.04
-2.6: 0.11 0.00 0.03 0.02 0.04
-2.4: 0.40 0.00 0.11 0.05 0.16
-2.2: 0.53 0.00 0.02 0.03 0.40
-2.0: 0.85 0.00 0.01 0.04 0.67
-1.8: 1.53 0.00 0.01 0.06 1.27
-1.6: 2.35 0.00 0.01 0.10 1.95
-1.4: 2.82 0.00 0.02 0.12 2.37
-1.2: 1.61 0.00 0.04 0.09 1.32
-1.0: 0.89 0.00 0.01 0.10 0.69
-0.8: 0.89 0.00 0.01 0.14 0.66
-0.6: 0.59 0.00 0.01 0.09 0.42
-0.4: 0.59 0.00 0.02 0.09 0.41
-0.2: 0.45 0.00 0.01 0.09 0.30
0.0: 0.08 0.00 0.00 0.02 0.05
1.4: 0.01 0.00 0.00 0.00 0.00
1.6: 0.01 0.00 0.00 0.00 0.00
1.8: 0.04 0.00 0.00 0.00 0.00
2.0: 0.05 0.00 0.00 0.00 0.00
2.2: 0.04 0.00 0.00 0.00 0.00
2.4: 0.02 0.00 0.00 0.00 0.00
2.6: 0.03 0.00 0.00 0.00 0.00
2.8: 0.08 0.00 0.00 0.01 0.00
3.0: 0.07 0.00 0.00 0.01 0.00
3.2: 0.07 0.00 0.00 0.01 0.00
3.4: 0.08 0.00 0.00 0.01 0.00
3.6: 0.08 0.00 0.00 0.01 0.00
3.8: 0.15 0.00 0.00 0.02 0.01
4.0: 0.12 0.00 0.00 0.02 0.01
4.2: 0.15 0.00 0.00 0.02 0.01
4.4: 0.13 0.00 0.00 0.02 0.01
4.6: 0.13 0.00 0.00 0.02 0.01
4.8: 0.14 0.00 0.00 0.02 0.01
5.0: 0.09 0.00 0.00 0.01 0.00
5.2: 0.10 0.00 0.00 0.02 0.00
5.4: 0.12 0.00 0.00 0.02 0.00
5.6: 0.18 0.00 0.00 0.02 0.01
5.8: 0.17 0.00 0.00 0.02 0.00
6.0: 0.19 0.00 0.00 0.02 0.00
6.2: 0.18 0.00 0.00 0.02 0.00
6.4: 0.13 0.00 0.00 0.01 0.00
6.6: 0.11 0.00 0.00 0.01 0.00
6.8: 0.10 0.00 0.00 0.01 0.00
7.0: 0.08 0.00 0.00 0.01 0.00
7.2: 0.14 0.00 0.00 0.01 0.00
7.4: 0.20 0.00 0.00 0.02 0.00
7.6: 0.19 0.00 0.00 0.02 0.00
7.8: 0.17 0.00 0.00 0.01 0.00
8.0: 0.20 0.00 0.00 0.02 0.00
8.2: 0.23 0.00 0.00 0.02 0.00
8.4: 0.17 0.00 0.00 0.01 0.00
8.6: 0.20 0.00 0.00 0.02 0.00
8.8: 0.24 0.00 0.00 0.02 0.00
9.0: 0.20 0.00 0.00 0.02 0.00
9.2: 0.27 0.00 0.00 0.02 0.01
9.4: 0.24 0.00 0.00 0.02 0.01
9.6: 0.24 0.00 0.00 0.02 0.01
9.8: 0.21 0.00 0.00 0.02 0.01
10.0: 0.22 0.01 0.00 0.02 0.01
10.2: 0.27 0.01 0.00 0.02 0.01
10.4: 0.26 0.01 0.00 0.02 0.01
10.6: 0.30 0.02 0.00 0.02 0.01
10.8: 0.28 0.02 0.00 0.02 0.01
11.0: 0.28 0.02 0.00 0.02 0.01
11.2: 0.28 0.03 0.00 0.03 0.01
11.4: 0.32 0.04 0.00 0.03 0.01
11.6: 0.34 0.05 0.00 0.04 0.01
11.8: 0.34 0.05 0.00 0.03 0.01
12.0: 0.35 0.05 0.00 0.04 0.01
12.2: 0.38 0.05 0.00 0.04 0.01
12.4: 0.38 0.05 0.00 0.04 0.01
12.6: 0.35 0.04 0.00 0.04 0.01
12.8: 0.36 0.05 0.00 0.04 0.01
13.0: 0.37 0.05 0.00 0.04 0.01
13.2: 0.38 0.05 0.01 0.04 0.01
13.4: 0.40 0.05 0.01 0.04 0.01
13.6: 0.41 0.05 0.01 0.05 0.01
13.8: 0.43 0.06 0.01 0.05 0.01
14.0: 0.49 0.07 0.01 0.06 0.01

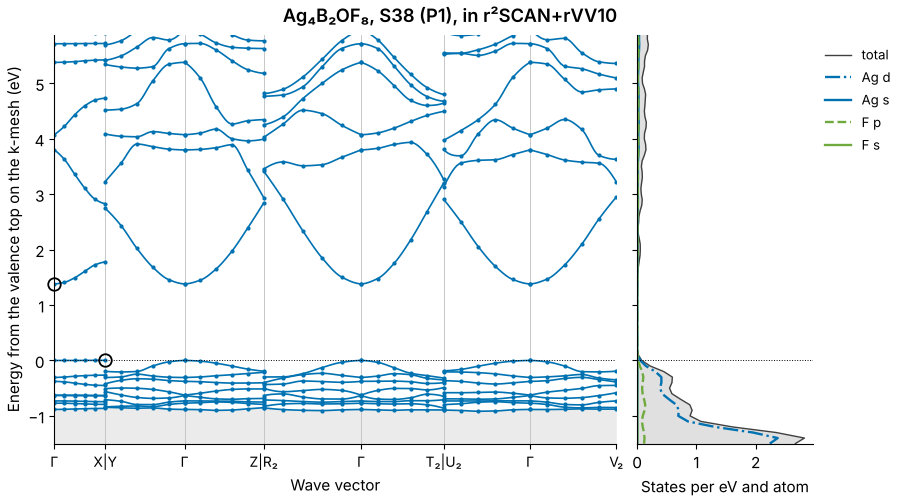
Bands and density of states of S38, in its cell of 30 atoms. The gap is 1.38 eV and direct to within 0.005 eV. The valence top lies at X with most weight on Ag d, and the conduction bottom at Γ with most on Ag s. Dots are calculated levels and lines join them in order of energy; only 16 bands round the valence top were kept, and any others lie in the grey areas. Rings mark the band edges.

S4, an ordered state, has 30 atoms in the cell that was calculated.
Its relaxation, from the learned potential's structure, with the volume in Å³/atom, the pressure in GPa, the largest force in eV/Å and the energy in meV/atom above the last step's:
13.011 -0.09 0.351 +2.84
12.752 +0.83 0.365 +1.73
12.647 +0.31 0.114 +0.21
12.631 +0.03 0.062 +0.16
12.625 -0.10 0.106 +0.08
12.622 -0.05 0.011 0.00
Relaxed:
P21/m; a 4.513, b 7.452, c 11.259, α 90.0, β 90.2, γ 90.0
Ag 4f 0.912 0.991 0.325
Ag 2a 0.000 0.000 0.000
Ag 2e 0.563 0.250 0.894
B 2e 0.373 0.250 0.149
B 2e 0.520 0.250 0.528
O 2e 0.768 0.750 0.963
F 2e 0.834 0.750 0.755
F 4f 0.602 0.097 0.594
F 4f 0.444 0.905 0.834
F 2e 0.211 0.250 0.513
F 2e 0.986 0.250 0.800
F 2e 0.341 0.750 0.582
Ag has 2 or 7 O/F at 2.18–2.62 Å (uncounted ones from 2.71); B has 4 O/F at 1.40–1.43 Å.
By those neighbours, the Ag polyhedra share corners and edges with one another and form sheets; no two B share an anion. All the bonds between cations and anions together form a three-dimensional network.

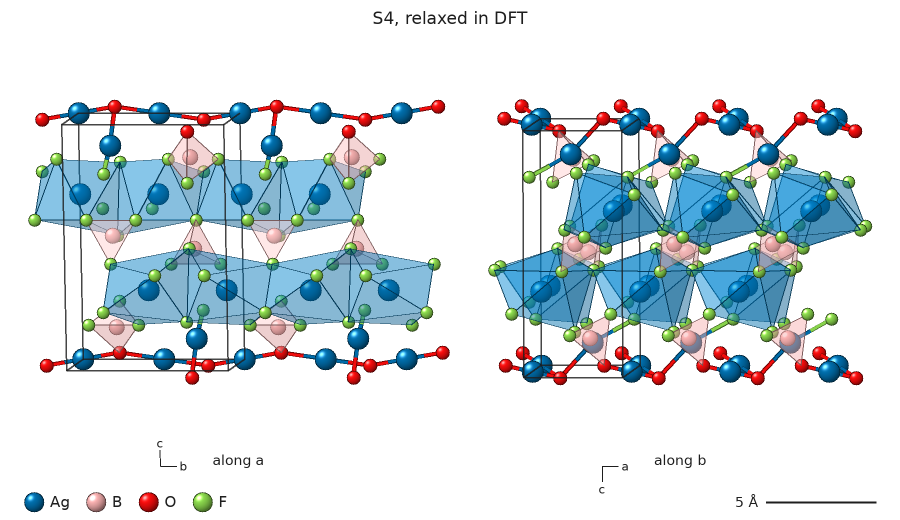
S4, relaxed in DFT, seen along a (left) and along b (right), with its conventional cell outlined. Polyhedra are drawn round Ag and B where four to nine neighbours enclose it.

Volume 12.62 Å³/atom. Energy +4.5 meV/atom above DFT's lowest, where the learned potential had +1.6 above its own lowest of these.
On the final k-mesh, 5×3×2, the largest force is 0.011 eV/Å.
The gap is 1.56 eV, and direct to within 0.005 eV.
The valence top lies at Γ, and is 66% Ag d, 24% O p and 8% F p. Its inverse masses along x, y and z are 1.02, 0.26 and 0.01 per electron mass.
The conduction bottom lies at Γ, and is 37% Ag d, 27% Ag s, 11% F s, 10% O s and 8% O p. Its inverse masses along x, y and z are 1.58, 1.81 and 1.13 per electron mass.
The relaxation and the bands in r²SCAN+rVV10 took 1906 s on 16 CPU cores (Intel(R) Xeon(R) Processor).
In our DFT code, on that code's own k-mesh, r²SCAN without rVV10 gives a gap of 1.60 eV and the hybrid with 33.9% exact exchange 4.67 eV. That share is 1/ε∞, with ε∞ = 2.95 from r²SCAN's linear response for S1, since this one's own ε∞ wasn't calculated. Adding the shift gives 4.62 eV.
The bands nearest the valence top, in eV from it:
Γ: -1.00 -0.92 -0.84 -0.79 -0.75 -0.68 -0.24 0.00 1.56 2.77 3.44 4.47 4.95 5.36 5.48 5.99
Z: -0.99 -0.99 -0.78 -0.78 -0.76 -0.76 -0.17 -0.17 2.55 2.55 3.92 3.92 4.25 4.25 6.12 6.12
D: -0.99 -0.99 -0.80 -0.80 -0.74 -0.74 -0.16 -0.16 2.65 2.65 3.48 3.48 5.10 5.10 5.41 5.41
B: -1.01 -0.91 -0.86 -0.80 -0.73 -0.69 -0.24 0.00 1.75 2.28 3.96 4.55 5.03 5.07 5.58 5.98
A: -1.11 -1.02 -0.89 -0.74 -0.65 -0.61 -0.58 -0.06 3.47 3.57 4.24 4.76 5.55 5.57 5.80 5.90
E: -1.01 -1.01 -0.83 -0.83 -0.73 -0.73 -0.35 -0.35 3.96 3.96 4.41 4.41 4.95 4.95 5.50 5.50
C_2: -1.00 -1.00 -0.85 -0.85 -0.72 -0.72 -0.35 -0.35 3.96 3.96 4.39 4.39 5.06 5.06 5.36 5.36
Y_2: -1.10 -1.03 -0.84 -0.77 -0.64 -0.63 -0.58 -0.06 3.52 3.52 4.40 4.58 5.45 5.47 5.67 6.06
0.5 of the way from Γ to Z: -1.01 -0.93 -0.82 -0.79 -0.72 -0.72 -0.26 -0.04 1.85 2.88 3.63 4.00 4.75 4.82 5.54 6.35
0.5 of the way from Z to D: -0.99 -0.99 -0.79 -0.79 -0.75 -0.75 -0.17 -0.17 2.59 2.59 3.64 3.64 4.64 4.64 5.84 5.84
0.5 of the way from D to B: -1.01 -0.90 -0.88 -0.79 -0.72 -0.71 -0.25 -0.04 2.03 2.51 3.72 4.24 4.84 4.98 5.51 5.99
0.5 of the way from B to Γ: -1.00 -0.91 -0.85 -0.79 -0.74 -0.68 -0.24 0.00 1.64 2.51 3.72 4.50 4.97 5.19 5.73 5.80
0.5 of the way from Γ to A: -1.05 -0.93 -0.86 -0.69 -0.68 -0.64 -0.37 -0.20 2.29 2.97 4.28 4.71 5.08 5.40 5.80 5.96
0.5 of the way from A to E: -1.12 -0.99 -0.87 -0.79 -0.66 -0.66 -0.53 -0.16 3.68 3.69 4.28 4.82 5.12 5.24 5.42 6.08
0.5 of the way from E to Z: -1.04 -1.04 -0.78 -0.78 -0.73 -0.73 -0.27 -0.27 3.06 3.06 4.10 4.10 4.98 4.98 5.72 5.72
0.5 of the way from Z to C_2: -1.03 -1.03 -0.78 -0.78 -0.74 -0.74 -0.27 -0.27 3.02 3.02 4.40 4.40 4.60 4.60 5.71 5.71
0.5 of the way from C_2 to Y_2: -1.11 -1.01 -0.83 -0.81 -0.69 -0.64 -0.52 -0.16 3.64 3.74 4.37 4.70 5.06 5.17 5.75 5.77
0.5 of the way from Y_2 to Γ: -1.05 -0.90 -0.89 -0.69 -0.67 -0.64 -0.37 -0.20 2.21 3.23 3.93 4.79 5.05 5.64 5.68 5.85
The density of states per eV and atom, smeared by 0.1 eV, against the energy in eV from the valence top. An orbital's share counts only what lies in the atoms' spheres. Energies with no states are left out. Columns: total, B p, O p, F p, Ag d.
-8.0: 0.54 0.07 0.00 0.36 0.00
-7.8: 0.77 0.11 0.02 0.50 0.01
-7.6: 0.85 0.12 0.03 0.55 0.01
-7.4: 0.06 0.01 0.00 0.04 0.00
-7.2: 0.14 0.01 0.03 0.05 0.01
-7.0: 0.37 0.04 0.09 0.14 0.02
-6.8: 0.15 0.01 0.03 0.06 0.00
-6.6: 0.02 0.00 0.00 0.01 0.00
-6.4: 0.12 0.00 0.00 0.09 0.00
-6.2: 0.22 0.00 0.00 0.16 0.00
-6.0: 0.51 0.00 0.00 0.37 0.01
-5.8: 0.84 0.00 0.02 0.59 0.03
-5.6: 1.10 0.01 0.03 0.76 0.04
-5.4: 0.92 0.01 0.04 0.61 0.05
-5.2: 0.89 0.01 0.05 0.57 0.07
-5.0: 1.02 0.01 0.04 0.68 0.09
-4.8: 0.99 0.00 0.04 0.65 0.09
-4.6: 1.26 0.01 0.06 0.81 0.13
-4.4: 1.16 0.00 0.04 0.81 0.09
-4.2: 1.48 0.00 0.04 1.10 0.10
-4.0: 0.86 0.00 0.04 0.59 0.08
-3.8: 0.42 0.00 0.07 0.21 0.06
-3.6: 0.40 0.00 0.09 0.15 0.08
-3.4: 0.29 0.00 0.08 0.09 0.06
-3.2: 0.19 0.00 0.05 0.03 0.07
-3.0: 0.40 0.00 0.01 0.02 0.29
-2.8: 0.23 0.00 0.01 0.01 0.17
-2.6: 0.25 0.00 0.00 0.01 0.19
-2.4: 0.92 0.00 0.01 0.04 0.74
-2.2: 1.20 0.00 0.01 0.05 0.99
-2.0: 1.14 0.00 0.02 0.04 0.95
-1.8: 1.12 0.00 0.03 0.04 0.92
-1.6: 2.01 0.00 0.02 0.07 1.68
-1.4: 2.09 0.00 0.02 0.10 1.72
-1.2: 1.17 0.00 0.02 0.09 0.92
-1.0: 0.78 0.00 0.02 0.08 0.59
-0.8: 0.88 0.00 0.03 0.12 0.63
-0.6: 0.50 0.00 0.02 0.07 0.35
-0.4: 0.17 0.00 0.02 0.02 0.11
-0.2: 0.35 0.00 0.06 0.03 0.21
0.0: 0.09 0.00 0.02 0.01 0.05
1.6: 0.01 0.00 0.00 0.00 0.00
1.8: 0.01 0.00 0.00 0.00 0.00
2.0: 0.04 0.00 0.00 0.00 0.01
2.2: 0.05 0.00 0.00 0.00 0.01
2.4: 0.06 0.00 0.00 0.00 0.01
2.6: 0.06 0.00 0.00 0.00 0.01
2.8: 0.05 0.00 0.00 0.00 0.00
3.0: 0.10 0.00 0.01 0.01 0.01
3.2: 0.09 0.00 0.01 0.01 0.01
3.4: 0.08 0.00 0.01 0.01 0.01
3.6: 0.07 0.00 0.00 0.01 0.00
3.8: 0.17 0.00 0.01 0.02 0.01
4.0: 0.09 0.00 0.00 0.01 0.00
4.2: 0.10 0.00 0.00 0.01 0.00
4.4: 0.14 0.00 0.01 0.02 0.01
4.6: 0.19 0.00 0.01 0.02 0.01
4.8: 0.19 0.00 0.01 0.02 0.01
5.0: 0.22 0.00 0.01 0.03 0.01
5.2: 0.17 0.00 0.01 0.02 0.01
5.4: 0.20 0.00 0.01 0.02 0.01
5.6: 0.23 0.00 0.01 0.02 0.01
5.8: 0.13 0.00 0.00 0.01 0.00
6.0: 0.12 0.00 0.00 0.01 0.00
6.2: 0.20 0.00 0.00 0.01 0.00
6.4: 0.20 0.00 0.00 0.01 0.00
6.6: 0.11 0.00 0.00 0.01 0.00
6.8: 0.19 0.00 0.00 0.01 0.00
7.0: 0.13 0.00 0.00 0.01 0.00
7.2: 0.11 0.00 0.00 0.01 0.00
7.4: 0.13 0.00 0.00 0.01 0.00
7.6: 0.14 0.00 0.00 0.01 0.00
7.8: 0.14 0.00 0.00 0.01 0.00
8.0: 0.17 0.00 0.00 0.01 0.01
8.2: 0.18 0.00 0.00 0.01 0.00
8.4: 0.17 0.00 0.00 0.01 0.00
8.6: 0.16 0.00 0.00 0.01 0.00
8.8: 0.20 0.00 0.00 0.01 0.01
9.0: 0.20 0.00 0.00 0.01 0.00
9.2: 0.29 0.01 0.00 0.02 0.01
9.4: 0.23 0.01 0.00 0.02 0.01
9.6: 0.24 0.01 0.00 0.02 0.01
9.8: 0.24 0.01 0.00 0.02 0.01
10.0: 0.21 0.01 0.00 0.02 0.01
10.2: 0.25 0.01 0.00 0.02 0.01
10.4: 0.27 0.01 0.00 0.02 0.01
10.6: 0.32 0.01 0.00 0.02 0.01
10.8: 0.27 0.01 0.01 0.02 0.01
11.0: 0.29 0.01 0.00 0.02 0.01
11.2: 0.28 0.02 0.00 0.02 0.01
11.4: 0.28 0.02 0.00 0.02 0.01
11.6: 0.30 0.02 0.00 0.02 0.01
11.8: 0.31 0.03 0.01 0.03 0.01
12.0: 0.30 0.03 0.01 0.03 0.01
12.2: 0.35 0.05 0.00 0.04 0.01
12.4: 0.42 0.07 0.01 0.05 0.01
12.6: 0.52 0.09 0.01 0.06 0.01

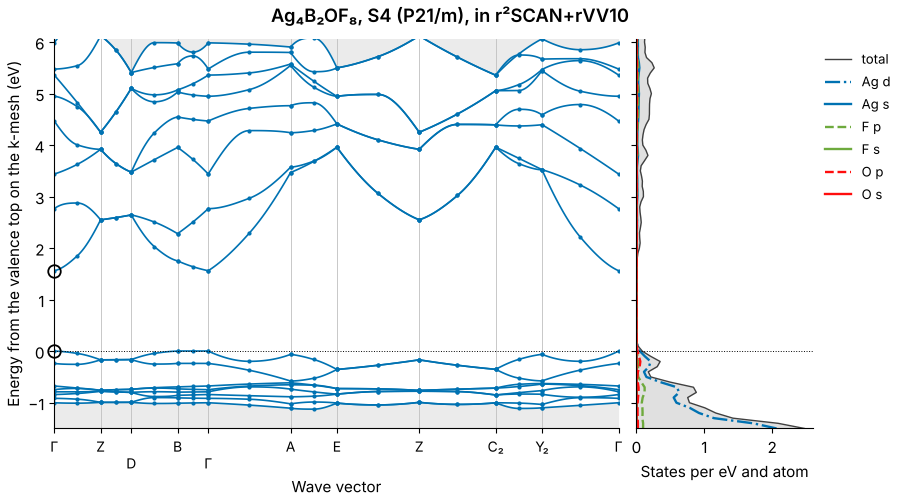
Bands and density of states of S4, in its cell of 30 atoms. The gap is 1.56 eV and direct. The valence top lies at Γ with most weight on Ag d, and the conduction bottom at Γ with most on Ag d. Dots are calculated levels and lines join them in order of energy; only 16 bands round the valence top were kept, and any others lie in the grey areas. Rings mark the band edges.

S476, an ordered state, has 30 atoms in the cell that was calculated.
Relaxed:
C2/c; a 15.564, b 5.279, c 11.438, α 90.0, β 128.7, γ 90.0
Ag 8f 0.629 0.617 0.930
Ag 8f 0.163 0.727 0.131
B 8f 0.440 0.201 0.789
O 4e 0.500 0.336 0.750
F 8f 0.071 0.140 0.123
F 8f 0.336 0.875 0.159
F 8f 0.757 0.630 0.876
F 8f 0.503 0.020 0.126
Ag has 4 or 5 O/F at 2.22–2.69 Å (uncounted ones from 2.75); B has 4 O/F at 1.40–1.45 Å.
By those neighbours, the Ag polyhedra share corners and edges with one another and form a three-dimensional network; the B polyhedra share corners with one another and form isolated groups. All the bonds between cations and anions together form a three-dimensional network.
Volume 12.22 Å³/atom. Energy +14.0 meV/atom above DFT's lowest, where the learned potential had +19.7 above its own lowest of these.
On the final k-mesh, 5×3×3, the largest force is 0.038 eV/Å.
The gap is 1.76 eV, and direct.
The valence top lies at Γ, and is 70% Ag d, 23% F p and 6% O p. Its inverse masses along x, y and z are 0.39, 0.14 and 0.10 per electron mass.
The conduction bottom lies at Γ, and is 43% Ag s, 23% Ag d, 19% F s, 5% O s and 4% O p. Its inverse masses along x, y and z are 1.64, 1.84 and 1.92 per electron mass.
The relaxation and the bands in r²SCAN+rVV10 took 2967 s on 16 CPU cores (Intel(R) Xeon(R) Processor).
In our DFT code, on that code's own k-mesh, r²SCAN without rVV10 gives a gap of 1.81 eV and the hybrid with 33.9% exact exchange 5.20 eV. That share is 1/ε∞, with ε∞ = 2.95 from r²SCAN's linear response for S1, since this one's own ε∞ wasn't calculated. Adding the shift gives 5.15 eV.

S5, an ordered state, has 60 atoms in the cell that was calculated.
Its relaxation, from the learned potential's structure, with the volume in Å³/atom, the pressure in GPa, the largest force in eV/Å and the energy in meV/atom above the last step's:
13.058 -0.14 0.341 +3.14
12.798 +0.70 0.360 +1.77
12.672 +0.26 0.164 +0.24
12.652 -0.26 0.573 +0.53
12.649 +0.05 0.155 +0.10
12.655 -0.05 0.046 0.00
12.640 +0.02 0.046 +0.02
12.625 +0.16 0.030 0.00
Relaxed:
P1; a 4.400, b 7.331, c 23.486, α 90.0, β 89.8, γ 90.0
Ag 0.652 0.460 0.092
Ag 0.459 0.949 0.413
Ag 0.660 0.004 0.092
Ag 0.458 0.513 0.413
Ag 0.549 0.480 0.252
Ag 0.548 0.980 0.253
Ag 0.994 0.730 0.301
Ag 0.102 0.230 0.205
Ag 0.562 0.450 0.588
Ag 0.375 0.963 0.908
Ag 0.563 0.012 0.588
Ag 0.375 0.497 0.908
Ag 0.475 0.480 0.748
Ag 0.475 0.979 0.748
Ag 0.917 0.729 0.797
Ag 0.031 0.230 0.699
B 0.185 0.731 0.175
B 0.905 0.230 0.331
B 0.952 0.730 0.985
B 0.952 0.231 0.497
B 0.115 0.730 0.671
B 0.842 0.229 0.825
B 0.068 0.731 0.504
B 0.241 0.231 0.014
O 0.772 0.230 0.276
O 0.326 0.730 0.229
O 0.700 0.230 0.771
O 0.246 0.730 0.726
F 0.681 0.231 0.375
F 0.396 0.733 0.129
F 0.950 0.731 0.448
F 0.145 0.386 0.044
F 0.088 0.389 0.339
F 0.995 0.887 0.168
F 0.152 0.074 0.044
F 0.766 0.386 0.491
F 0.271 0.729 0.987
F 0.766 0.077 0.491
F 0.088 0.072 0.339
F 0.001 0.572 0.167
F 0.543 0.731 0.345
F 0.528 0.230 0.157
F 0.182 0.231 0.456
F 0.836 0.731 0.041
F 0.631 0.230 0.871
F 0.339 0.731 0.627
F 0.856 0.886 0.956
F 0.072 0.231 0.553
F 0.029 0.387 0.832
F 0.931 0.889 0.662
F 0.254 0.886 0.510
F 0.855 0.574 0.956
F 0.254 0.577 0.510
F 0.561 0.233 0.011
F 0.028 0.072 0.832
F 0.932 0.572 0.662
F 0.480 0.730 0.843
F 0.482 0.231 0.656
F 0.127 0.230 0.959
F 0.838 0.731 0.544
Ag has 2 to 7 O/F at 2.15–2.60 Å (uncounted ones from 2.62); B has 4 O/F at 1.39–1.43 Å.
By those neighbours, the Ag polyhedra share corners and edges with one another and form sheets; no two B share an anion. All the bonds between cations and anions together form a three-dimensional network.

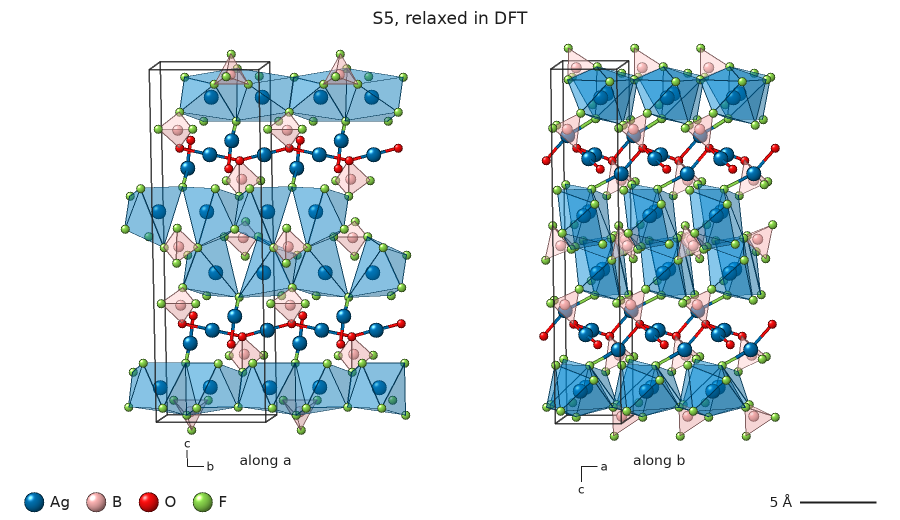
S5, relaxed in DFT, seen along a (left) and along b (right), with its conventional cell outlined. Polyhedra are drawn round Ag and B where four to nine neighbours enclose it.

Volume 12.63 Å³/atom. Energy +4.4 meV/atom above DFT's lowest, where the learned potential had +2.1 above its own lowest of these.
On the final k-mesh, 5×3×1, the largest force is 0.022 eV/Å.
The gap is 1.53 eV, and direct.
The valence top lies at k = (0.000, 0.000, 0.000) in the calculated cell's axes, and is 64% Ag d, 26% O p and 8% F p. Its inverse masses along x, y and z are 0.95, 0.28 and 0.00 per electron mass.
The conduction bottom lies at k = (0.000, 0.000, 0.000) in the calculated cell's axes, and is 37% Ag d, 26% Ag s, 10% F s, 10% O s and 9% O p. Its inverse masses along x, y and z are 1.47, 1.76 and 0.99 per electron mass.
The relaxation and the bands in r²SCAN+rVV10 took 3076 s on 16 CPU cores (AMD EPYC).
In our DFT code, on that code's own k-mesh, r²SCAN without rVV10 gives a gap of 1.57 eV and the hybrid with 33.9% exact exchange 4.54 eV. That share is 1/ε∞, with ε∞ = 2.95 from r²SCAN's linear response for S1, since this one's own ε∞ wasn't calculated. Adding the shift gives 4.50 eV.
The density of states per eV and atom, smeared by 0.1 eV, against the energy in eV from the valence top. An orbital's share counts only what lies in the atoms' spheres. Energies with no states are left out. Columns: total, B p, O p, F p, Ag d.
-8.0: 0.77 0.11 0.00 0.52 0.01
-7.8: 0.81 0.11 0.02 0.53 0.01
-7.6: 0.93 0.13 0.03 0.60 0.01
-7.4: 0.41 0.06 0.01 0.27 0.01
-7.2: 0.24 0.03 0.06 0.08 0.01
-7.0: 0.33 0.04 0.08 0.11 0.02
-6.8: 0.09 0.01 0.02 0.03 0.00
-6.4: 0.01 0.00 0.00 0.01 0.00
-6.2: 0.11 0.00 0.00 0.08 0.00
-6.0: 0.35 0.00 0.00 0.25 0.01
-5.8: 0.67 0.00 0.02 0.46 0.02
-5.6: 1.03 0.01 0.04 0.68 0.05
-5.4: 1.27 0.01 0.05 0.83 0.07
-5.2: 1.09 0.01 0.04 0.72 0.08
-5.0: 0.78 0.00 0.03 0.51 0.07
-4.8: 1.04 0.01 0.05 0.67 0.10
-4.6: 1.19 0.01 0.06 0.77 0.12
-4.4: 1.06 0.00 0.05 0.69 0.11
-4.2: 1.27 0.00 0.04 0.92 0.10
-4.0: 1.28 0.00 0.04 0.96 0.07
-3.8: 0.79 0.00 0.07 0.51 0.07
-3.6: 0.41 0.00 0.09 0.15 0.09
-3.4: 0.22 0.00 0.06 0.05 0.06
-3.2: 0.32 0.00 0.05 0.03 0.18
-3.0: 0.40 0.00 0.01 0.03 0.28
-2.8: 0.14 0.00 0.00 0.01 0.10
-2.6: 0.47 0.00 0.01 0.02 0.37
-2.4: 0.91 0.00 0.01 0.04 0.73
-2.2: 1.02 0.00 0.01 0.04 0.84
-2.0: 1.13 0.00 0.02 0.04 0.93
-1.8: 1.18 0.00 0.03 0.04 0.96
-1.6: 1.57 0.00 0.02 0.06 1.29
-1.4: 2.05 0.00 0.02 0.10 1.68
-1.2: 1.48 0.00 0.02 0.11 1.19
-1.0: 0.88 0.00 0.02 0.09 0.67
-0.8: 0.83 0.00 0.03 0.11 0.60
-0.6: 0.43 0.00 0.02 0.06 0.31
-0.4: 0.18 0.00 0.02 0.02 0.12
-0.2: 0.34 0.00 0.06 0.03 0.20
0.0: 0.10 0.00 0.02 0.01 0.06
1.6: 0.01 0.00 0.00 0.00 0.00
1.8: 0.01 0.00 0.00 0.00 0.00
2.0: 0.05 0.00 0.00 0.00 0.01
2.2: 0.05 0.00 0.00 0.00 0.01
2.4: 0.07 0.00 0.01 0.00 0.01
2.6: 0.07 0.00 0.00 0.00 0.01
2.8: 0.06 0.00 0.00 0.00 0.00
3.0: 0.11 0.00 0.01 0.01 0.01
3.2: 0.07 0.00 0.01 0.01 0.01
3.4: 0.05 0.00 0.00 0.00 0.00
3.6: 0.09 0.00 0.00 0.01 0.01
3.8: 0.15 0.00 0.01 0.01 0.01
4.0: 0.11 0.00 0.00 0.01 0.01
4.2: 0.14 0.00 0.01 0.02 0.01
4.4: 0.13 0.00 0.01 0.02 0.01
4.6: 0.13 0.00 0.01 0.01 0.01
4.8: 0.16 0.00 0.01 0.02 0.01
5.0: 0.18 0.00 0.01 0.02 0.01
5.2: 0.13 0.00 0.01 0.01 0.01
5.4: 0.17 0.00 0.01 0.02 0.01
5.6: 0.25 0.00 0.01 0.03 0.01
5.8: 0.17 0.00 0.00 0.02 0.01
6.0: 0.12 0.00 0.00 0.01 0.00
6.2: 0.19 0.00 0.00 0.02 0.00
6.4: 0.19 0.00 0.00 0.01 0.00
6.6: 0.18 0.00 0.00 0.01 0.01
6.8: 0.11 0.00 0.00 0.01 0.00
7.0: 0.14 0.00 0.00 0.01 0.00
7.2: 0.14 0.00 0.00 0.01 0.00
7.4: 0.11 0.00 0.00 0.01 0.00
7.6: 0.16 0.00 0.00 0.01 0.00
7.8: 0.14 0.00 0.00 0.01 0.00
8.0: 0.26 0.00 0.00 0.02 0.01
8.2: 0.23 0.00 0.00 0.02 0.01
8.4: 0.18 0.00 0.00 0.01 0.00
8.6: 0.15 0.00 0.00 0.01 0.00
8.8: 0.20 0.00 0.00 0.01 0.00
9.0: 0.19 0.00 0.00 0.01 0.00
9.2: 0.24 0.00 0.00 0.02 0.00
9.4: 0.26 0.01 0.00 0.02 0.01
9.6: 0.27 0.01 0.00 0.02 0.01
9.8: 0.20 0.00 0.00 0.01 0.01
10.0: 0.19 0.00 0.00 0.01 0.01
10.2: 0.24 0.01 0.00 0.02 0.01
10.4: 0.29 0.01 0.00 0.02 0.01
10.6: 0.23 0.01 0.00 0.02 0.01
10.8: 0.25 0.01 0.00 0.02 0.01
11.0: 0.30 0.01 0.01 0.02 0.01
11.2: 0.25 0.01 0.00 0.02 0.01
11.4: 0.25 0.01 0.00 0.02 0.01
11.6: 0.26 0.02 0.00 0.02 0.01
11.8: 0.33 0.02 0.00 0.03 0.01
12.0: 0.32 0.03 0.01 0.03 0.01
12.2: 0.30 0.04 0.00 0.03 0.01
12.4: 0.33 0.05 0.00 0.04 0.01
12.6: 0.45 0.08 0.01 0.05 0.01

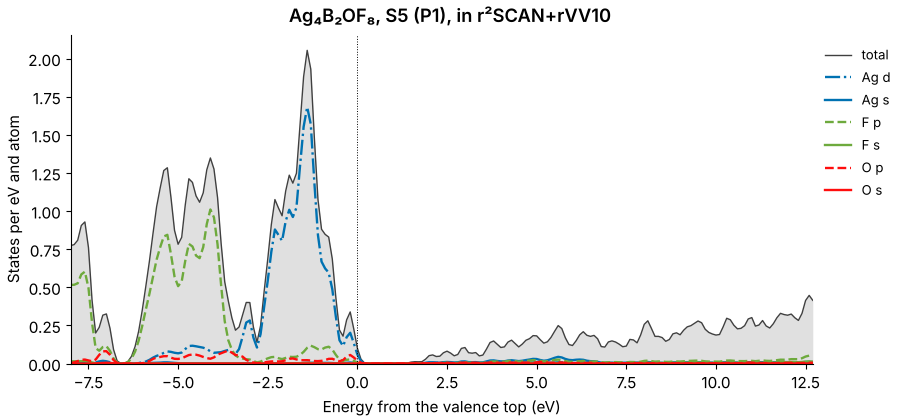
Density of states of S5, smeared by 0.1 eV. The gap on the k-mesh is 1.53 eV. The valence top has most weight on Ag d, and the conduction bottom on Ag d. No bands along a path were calculated for this cell of 60 atoms.

S6, an ordered state, has 60 atoms in the cell that was calculated.
Its relaxation, from the learned potential's structure, with the volume in Å³/atom, the pressure in GPa, the largest force in eV/Å and the energy in meV/atom above the last step's:
12.975 -0.15 0.340 +2.61
12.717 +0.81 0.358 +1.47
12.623 +0.13 0.051 +0.06
12.635 -0.04 0.060 +0.10
12.637 -0.07 0.037 0.00
Relaxed:
P1; a 4.371, b 7.422, c 23.668, α 99.0, β 90.5, γ 90.0
Ag 0.603 0.806 0.085
Ag 0.452 0.455 0.411
Ag 0.603 0.326 0.085
Ag 0.451 0.003 0.411
Ag 0.528 0.898 0.250
Ag 0.528 0.399 0.249
Ag 0.962 0.174 0.302
Ag 0.086 0.622 0.197
Ag 0.574 0.041 0.586
Ag 0.418 0.719 0.908
Ag 0.574 0.593 0.586
Ag 0.418 0.237 0.908
Ag 0.500 0.148 0.747
Ag 0.500 0.647 0.747
Ag 0.942 0.423 0.798
Ag 0.056 0.872 0.696
B 0.170 0.111 0.175
B 0.898 0.686 0.324
B 0.006 0.515 0.983
B 0.955 0.771 0.495
B 0.132 0.359 0.671
B 0.873 0.935 0.822
B 0.072 0.274 0.502
B 0.032 0.028 0.010
O 0.761 0.658 0.269
O 0.292 0.139 0.232
O 0.728 0.908 0.768
O 0.268 0.387 0.726
F 0.675 0.708 0.369
F 0.989 0.261 0.164
F 0.946 0.246 0.446
F 0.127 0.198 0.040
F 0.083 0.846 0.333
F 0.711 0.027 0.007
F 0.411 0.090 0.134
F 0.768 0.921 0.489
F 0.327 0.517 0.986
F 0.767 0.616 0.489
F 0.082 0.534 0.334
F 0.989 0.949 0.164
F 0.517 0.196 0.346
F 0.508 0.597 0.147
F 0.181 0.750 0.454
F 0.893 0.543 0.039
F 0.659 0.958 0.868
F 0.947 0.199 0.662
F 0.907 0.653 0.953
F 0.082 0.799 0.551
F 0.059 0.095 0.830
F 0.947 0.511 0.662
F 0.258 0.431 0.508
F 0.908 0.347 0.953
F 0.259 0.125 0.508
F 0.127 0.889 0.040
F 0.060 0.783 0.830
F 0.354 0.337 0.627
F 0.508 0.446 0.845
F 0.504 0.850 0.652
F 0.154 0.001 0.955
F 0.844 0.295 0.543
Ag has 2 to 7 O/F at 2.16–2.70 Å (uncounted ones from 2.61); B has 4 O/F at 1.39–1.43 Å.
By those neighbours, the Ag polyhedra share corners and edges with one another and form sheets; no two B share an anion. All the bonds between cations and anions together form a three-dimensional network.

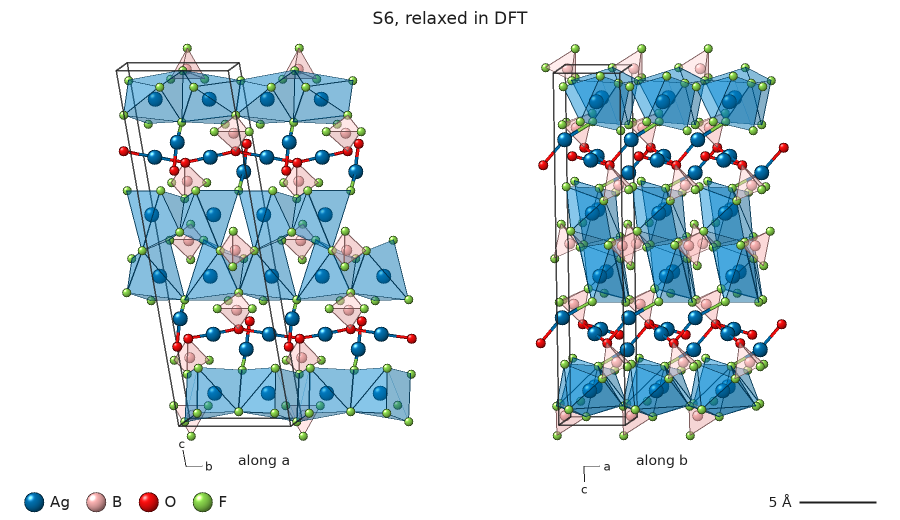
S6, relaxed in DFT, seen along a (left) and along b (right), with its conventional cell outlined. Polyhedra are drawn round Ag and B where four to nine neighbours enclose it.

Volume 12.64 Å³/atom. Energy +4.9 meV/atom above DFT's lowest, where the learned potential had +2.3 above its own lowest of these.
On the final k-mesh, 5×3×1, the largest force is 0.040 eV/Å.
The gap is 1.49 eV, and direct.
The valence top lies at k = (0.000, 0.000, 0.000) in the calculated cell's axes, and is 65% Ag d, 26% O p and 8% F p. Its inverse masses along x, y and z are 1.03, 0.27 and 0.00 per electron mass.
The conduction bottom lies at k = (0.000, 0.000, 0.000) in the calculated cell's axes, and is 37% Ag d, 27% Ag s, 10% F s, 10% O s and 8% O p. Its inverse masses along x, y and z are 1.49, 1.81 and 1.07 per electron mass.
The relaxation and the bands in r²SCAN+rVV10 took 5757 s on 16 CPU cores (AMD EPYC).
In our DFT code, on that code's own k-mesh, r²SCAN without rVV10 gives a gap of 1.53 eV and the hybrid with 33.9% exact exchange 4.57 eV. That share is 1/ε∞, with ε∞ = 2.95 from r²SCAN's linear response for S1, since this one's own ε∞ wasn't calculated. Adding the shift gives 4.53 eV.
The density of states per eV and atom, smeared by 0.1 eV, against the energy in eV from the valence top. An orbital's share counts only what lies in the atoms' spheres. Energies with no states are left out. Columns: total, B p, O p, F p, Ag d.
-8.0: 0.64 0.09 0.00 0.43 0.01
-7.8: 0.83 0.11 0.02 0.54 0.01
-7.6: 0.86 0.12 0.03 0.55 0.01
-7.4: 0.23 0.03 0.01 0.15 0.00
-7.2: 0.23 0.03 0.05 0.08 0.01
-7.0: 0.35 0.04 0.08 0.12 0.02
-6.8: 0.08 0.01 0.02 0.03 0.00
-6.6: 0.01 0.00 0.00 0.00 0.00
-6.4: 0.08 0.00 0.00 0.05 0.00
-6.2: 0.24 0.00 0.00 0.17 0.00
-6.0: 0.41 0.00 0.00 0.29 0.01
-5.8: 0.76 0.00 0.02 0.52 0.03
-5.6: 1.06 0.01 0.04 0.71 0.05
-5.4: 1.20 0.01 0.05 0.79 0.07
-5.2: 0.89 0.01 0.04 0.58 0.06
-5.0: 0.88 0.00 0.04 0.56 0.08
-4.8: 1.09 0.00 0.04 0.72 0.10
-4.6: 1.18 0.00 0.06 0.77 0.11
-4.4: 1.12 0.00 0.05 0.74 0.11
-4.2: 1.26 0.00 0.04 0.92 0.09
-4.0: 1.08 0.00 0.04 0.80 0.06
-3.8: 0.73 0.00 0.07 0.47 0.07
-3.6: 0.39 0.00 0.08 0.14 0.09
-3.4: 0.21 0.00 0.06 0.05 0.06
-3.2: 0.32 0.00 0.04 0.03 0.18
-3.0: 0.40 0.00 0.01 0.03 0.28
-2.8: 0.12 0.00 0.00 0.01 0.09
-2.6: 0.53 0.00 0.01 0.03 0.42
-2.4: 1.07 0.00 0.02 0.04 0.87
-2.2: 0.92 0.00 0.01 0.03 0.77
-2.0: 1.13 0.00 0.02 0.04 0.93
-1.8: 1.23 0.00 0.03 0.04 1.01
-1.6: 1.97 0.00 0.02 0.07 1.64
-1.4: 2.03 0.00 0.02 0.11 1.66
-1.2: 1.23 0.00 0.02 0.10 0.96
-1.0: 0.80 0.00 0.02 0.09 0.59
-0.8: 0.84 0.00 0.03 0.12 0.60
-0.6: 0.27 0.00 0.02 0.03 0.19
-0.4: 0.21 0.00 0.03 0.02 0.13
-0.2: 0.29 0.00 0.05 0.02 0.17
0.0: 0.06 0.00 0.01 0.00 0.04
1.4: 0.01 0.00 0.00 0.00 0.00
1.6: 0.01 0.00 0.00 0.00 0.00
1.8: 0.02 0.00 0.00 0.00 0.00
2.0: 0.06 0.00 0.00 0.00 0.01
2.2: 0.04 0.00 0.00 0.00 0.01
2.4: 0.08 0.00 0.01 0.01 0.01
2.6: 0.06 0.00 0.00 0.00 0.00
2.8: 0.06 0.00 0.00 0.01 0.00
3.0: 0.10 0.00 0.01 0.01 0.01
3.2: 0.07 0.00 0.01 0.01 0.01
3.4: 0.07 0.00 0.00 0.01 0.01
3.6: 0.11 0.00 0.01 0.01 0.01
3.8: 0.14 0.00 0.01 0.01 0.01
4.0: 0.09 0.00 0.00 0.01 0.00
4.2: 0.12 0.00 0.00 0.01 0.01
4.4: 0.17 0.00 0.01 0.02 0.01
4.6: 0.17 0.00 0.01 0.02 0.01
4.8: 0.17 0.00 0.01 0.02 0.01
5.0: 0.18 0.00 0.01 0.02 0.01
5.2: 0.19 0.00 0.01 0.02 0.01
5.4: 0.19 0.00 0.01 0.02 0.01
5.6: 0.20 0.00 0.01 0.02 0.01
5.8: 0.15 0.00 0.00 0.01 0.00
6.0: 0.12 0.00 0.00 0.01 0.00
6.2: 0.20 0.00 0.00 0.02 0.01
6.4: 0.17 0.00 0.00 0.01 0.01
6.6: 0.16 0.00 0.00 0.01 0.00
6.8: 0.10 0.00 0.00 0.01 0.00
7.0: 0.18 0.00 0.00 0.01 0.00
7.2: 0.13 0.00 0.00 0.01 0.00
7.4: 0.11 0.00 0.00 0.01 0.00
7.6: 0.18 0.00 0.00 0.01 0.00
7.8: 0.17 0.00 0.00 0.01 0.00
8.0: 0.28 0.00 0.00 0.02 0.01
8.2: 0.20 0.00 0.00 0.01 0.01
8.4: 0.16 0.00 0.00 0.01 0.00
8.6: 0.18 0.00 0.00 0.01 0.00
8.8: 0.19 0.00 0.00 0.01 0.00
9.0: 0.19 0.00 0.00 0.01 0.00
9.2: 0.21 0.00 0.00 0.01 0.01
9.4: 0.27 0.01 0.00 0.02 0.01
9.6: 0.25 0.01 0.00 0.02 0.01
9.8: 0.20 0.01 0.00 0.01 0.01
10.0: 0.23 0.01 0.00 0.01 0.01
10.2: 0.24 0.01 0.00 0.02 0.01
10.4: 0.19 0.01 0.00 0.01 0.00
10.6: 0.24 0.01 0.00 0.02 0.01
10.8: 0.31 0.01 0.01 0.02 0.01
11.0: 0.28 0.01 0.00 0.02 0.01
11.2: 0.29 0.02 0.00 0.02 0.01
11.4: 0.23 0.01 0.00 0.02 0.01
11.6: 0.31 0.02 0.00 0.02 0.01
11.8: 0.32 0.03 0.00 0.03 0.01
12.0: 0.32 0.03 0.01 0.03 0.01
12.2: 0.33 0.04 0.00 0.03 0.01
12.4: 0.34 0.05 0.00 0.04 0.01

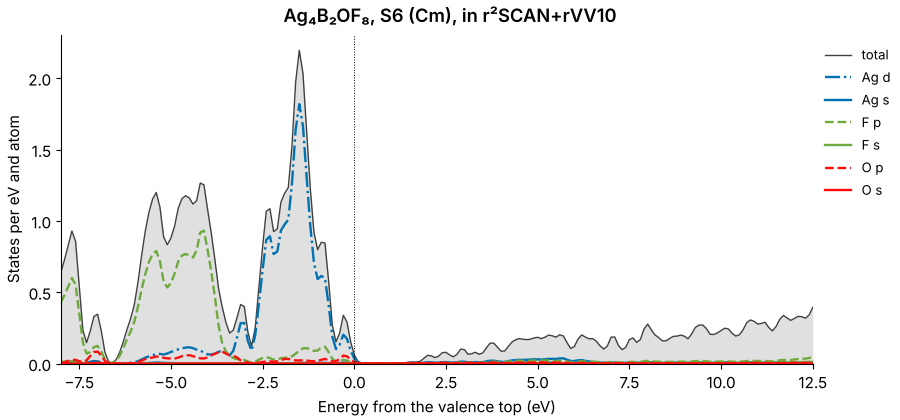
Density of states of S6, smeared by 0.1 eV. The gap on the k-mesh is 1.49 eV. The valence top has most weight on Ag d, and the conduction bottom on Ag d. No bands along a path were calculated for this cell of 60 atoms.

S7, an ordered state, has 60 atoms in the cell that was calculated.
Its relaxation, from the learned potential's structure, with the volume in Å³/atom, the pressure in GPa, the largest force in eV/Å and the energy in meV/atom above the last step's:
13.150 -0.12 0.335 +3.24
12.889 +0.72 0.345 +1.95
12.811 -0.01 0.053 +0.33
12.771 0.00 0.081 +0.16
12.750 -0.09 0.139 +0.09
12.755 +0.04 0.028 0.00
Relaxed:
P-1; a 4.429, b 7.219, c 23.947, α 90.0, β 88.2, γ 89.9
Ag 2i 0.708 0.976 0.096
Ag 2i 0.464 0.465 0.414
Ag 2i 0.717 0.524 0.095
Ag 2i 0.461 0.034 0.414
Ag 2i 0.581 0.999 0.255
Ag 2i 0.580 0.499 0.255
Ag 2i 0.020 0.248 0.303
Ag 2i 0.142 0.749 0.208
B 2i 0.226 0.250 0.178
B 2i 0.924 0.748 0.333
B 2i 0.704 0.250 0.981
B 2i 0.940 0.750 0.496
O 2i 0.807 0.748 0.278
O 2i 0.355 0.249 0.231
F 2i 0.690 0.749 0.375
F 2i 0.444 0.252 0.134
F 2i 0.951 0.250 0.449
F 2i 0.196 0.907 0.049
F 2i 0.105 0.908 0.342
F 2i 0.038 0.409 0.171
F 2i 0.204 0.588 0.047
F 2i 0.756 0.907 0.490
F 2i 0.756 0.594 0.490
F 2i 0.103 0.587 0.342
F 2i 0.044 0.089 0.170
F 2i 0.562 0.249 0.345
F 2i 0.577 0.747 0.162
F 2i 0.175 0.749 0.457
F 2i 0.817 0.248 0.035
F 2i 0.388 0.247 0.984
Ag has 2 to 7 O/F at 2.14–2.62 Å (uncounted ones from 2.64); B has 4 O/F at 1.39–1.43 Å.
By those neighbours, the Ag polyhedra share corners and edges with one another and form sheets; no two B share an anion. All the bonds between cations and anions together form a three-dimensional network.

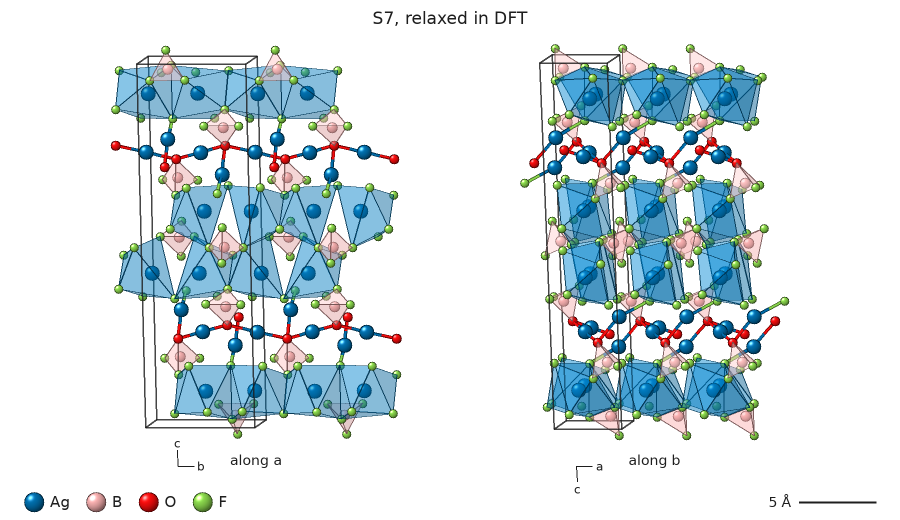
S7, relaxed in DFT, seen along a (left) and along b (right), with its conventional cell outlined. Polyhedra are drawn round Ag and B where four to nine neighbours enclose it.

Volume 12.76 Å³/atom. Energy +5.3 meV/atom above DFT's lowest, where the learned potential had +2.3 above its own lowest of these.
On the final k-mesh, 5×3×1, the largest force is 0.023 eV/Å.
The gap is 1.54 eV, and direct.
The valence top lies at k = (0.000, 0.000, 0.000) in the calculated cell's axes, and is 65% Ag d, 26% O p and 8% F p, 2-fold degenerate or nearly so. Its inverse masses along x, y and z, as a mean over those bands, are 0.97, 0.29 and 0.00 per electron mass.
The conduction bottom lies at k = (0.000, 0.000, 0.000) in the calculated cell's axes, and is 38% Ag d, 26% Ag s, 10% F s, 10% O s and 9% O p. Its inverse masses along x, y and z are 1.47, 1.74 and 0.93 per electron mass.
The relaxation and the bands in r²SCAN+rVV10 took 6162 s on 16 CPU cores (AMD EPYC).
In our DFT code, on that code's own k-mesh, r²SCAN without rVV10 gives a gap of 1.58 eV and the hybrid with 33.9% exact exchange 4.55 eV. That share is 1/ε∞, with ε∞ = 2.95 from r²SCAN's linear response for S1, since this one's own ε∞ wasn't calculated. Adding the shift gives 4.51 eV.
The density of states per eV and atom, smeared by 0.1 eV, against the energy in eV from the valence top. An orbital's share counts only what lies in the atoms' spheres. Energies with no states are left out. Columns: total, B p, O p, F p, Ag d.
-8.0: 0.69 0.09 0.00 0.46 0.01
-7.8: 0.91 0.12 0.02 0.59 0.01
-7.6: 1.03 0.14 0.03 0.67 0.01
-7.4: 0.41 0.06 0.02 0.26 0.01
-7.2: 0.31 0.04 0.07 0.12 0.02
-7.0: 0.30 0.03 0.08 0.11 0.01
-6.8: 0.06 0.01 0.02 0.02 0.00
-6.4: 0.02 0.00 0.00 0.01 0.00
-6.2: 0.10 0.00 0.00 0.07 0.00
-6.0: 0.22 0.00 0.00 0.15 0.00
-5.8: 0.62 0.00 0.02 0.42 0.02
-5.6: 1.07 0.00 0.04 0.71 0.05
-5.4: 1.30 0.01 0.05 0.86 0.07
-5.2: 1.11 0.01 0.04 0.73 0.08
-5.0: 0.82 0.00 0.03 0.54 0.06
-4.8: 1.04 0.01 0.05 0.67 0.09
-4.6: 1.18 0.01 0.06 0.75 0.12
-4.4: 1.01 0.00 0.05 0.65 0.11
-4.2: 1.21 0.00 0.03 0.87 0.09
-4.0: 1.35 0.00 0.04 1.01 0.08
-3.8: 0.90 0.00 0.07 0.61 0.08
-3.6: 0.41 0.00 0.08 0.16 0.09
-3.4: 0.22 0.00 0.05 0.05 0.07
-3.2: 0.36 0.00 0.04 0.03 0.21
-3.0: 0.36 0.00 0.01 0.02 0.26
-2.8: 0.13 0.00 0.00 0.01 0.10
-2.6: 0.50 0.00 0.01 0.03 0.39
-2.4: 0.88 0.00 0.01 0.04 0.71
-2.2: 1.02 0.00 0.01 0.03 0.84
-2.0: 1.19 0.00 0.02 0.04 0.98
-1.8: 1.21 0.00 0.03 0.05 0.98
-1.6: 1.61 0.00 0.02 0.06 1.33
-1.4: 1.91 0.00 0.02 0.10 1.56
-1.2: 1.50 0.00 0.02 0.11 1.21
-1.0: 0.91 0.00 0.02 0.10 0.69
-0.8: 0.77 0.00 0.03 0.10 0.55
-0.6: 0.42 0.00 0.02 0.06 0.30
-0.4: 0.18 0.00 0.02 0.02 0.12
-0.2: 0.34 0.00 0.06 0.03 0.21
0.0: 0.11 0.00 0.02 0.01 0.06
1.6: 0.01 0.00 0.00 0.00 0.00
1.8: 0.01 0.00 0.00 0.00 0.00
2.0: 0.05 0.00 0.00 0.00 0.01
2.2: 0.05 0.00 0.00 0.00 0.01
2.4: 0.07 0.00 0.01 0.00 0.01
2.6: 0.07 0.00 0.00 0.00 0.01
2.8: 0.07 0.00 0.00 0.01 0.00
3.0: 0.10 0.00 0.01 0.01 0.01
3.2: 0.07 0.00 0.01 0.01 0.01
3.4: 0.05 0.00 0.00 0.00 0.00
3.6: 0.11 0.00 0.01 0.01 0.01
3.8: 0.14 0.00 0.01 0.01 0.01
4.0: 0.12 0.00 0.00 0.01 0.01
4.2: 0.16 0.00 0.01 0.02 0.01
4.4: 0.10 0.00 0.00 0.01 0.01
4.6: 0.12 0.00 0.01 0.01 0.01
4.8: 0.15 0.00 0.00 0.02 0.01
5.0: 0.15 0.00 0.00 0.02 0.00
5.2: 0.13 0.00 0.01 0.01 0.01
5.4: 0.16 0.00 0.01 0.02 0.01
5.6: 0.26 0.00 0.01 0.03 0.01
5.8: 0.17 0.00 0.01 0.02 0.01
6.0: 0.13 0.00 0.00 0.01 0.00
6.2: 0.21 0.00 0.00 0.02 0.01
6.4: 0.18 0.00 0.00 0.01 0.00
6.6: 0.20 0.00 0.00 0.02 0.01
6.8: 0.11 0.00 0.00 0.01 0.00
7.0: 0.13 0.00 0.00 0.01 0.00
7.2: 0.12 0.00 0.00 0.01 0.00
7.4: 0.12 0.00 0.00 0.01 0.00
7.6: 0.17 0.00 0.00 0.01 0.00
7.8: 0.14 0.00 0.00 0.01 0.00
8.0: 0.27 0.00 0.00 0.02 0.01
8.2: 0.29 0.00 0.00 0.02 0.01
8.4: 0.15 0.00 0.00 0.01 0.00
8.6: 0.15 0.00 0.00 0.01 0.00
8.8: 0.22 0.00 0.00 0.02 0.00
9.0: 0.20 0.00 0.00 0.01 0.00
9.2: 0.24 0.00 0.00 0.02 0.01
9.4: 0.23 0.01 0.00 0.02 0.01
9.6: 0.25 0.01 0.00 0.02 0.01
9.8: 0.18 0.00 0.00 0.01 0.00
10.0: 0.26 0.01 0.00 0.02 0.01
10.2: 0.24 0.01 0.00 0.02 0.01
10.4: 0.28 0.01 0.00 0.02 0.01
10.6: 0.21 0.01 0.00 0.02 0.01
10.8: 0.23 0.01 0.00 0.02 0.01
11.0: 0.36 0.01 0.01 0.02 0.01
11.2: 0.23 0.01 0.00 0.02 0.01
11.4: 0.23 0.01 0.00 0.02 0.01
11.6: 0.28 0.02 0.00 0.02 0.01
11.8: 0.31 0.02 0.00 0.02 0.01
12.0: 0.34 0.03 0.01 0.03 0.01
12.2: 0.32 0.04 0.00 0.03 0.01
12.4: 0.35 0.05 0.01 0.04 0.01
12.6: 0.40 0.07 0.00 0.05 0.01

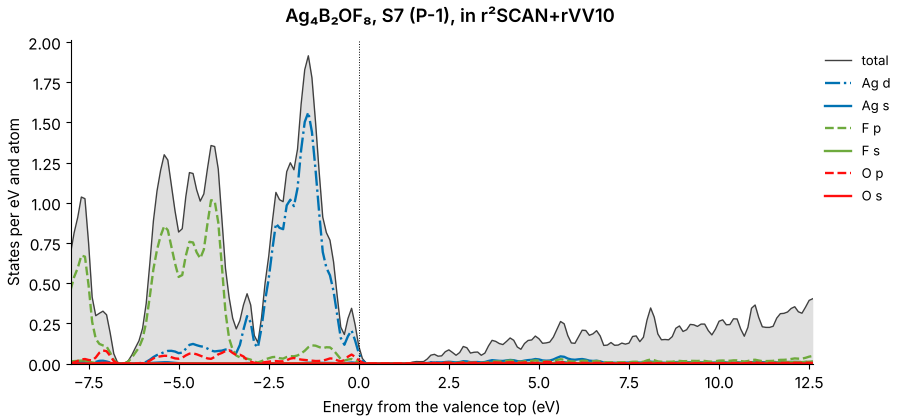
Density of states of S7, smeared by 0.1 eV. The gap on the k-mesh is 1.54 eV. The valence top has most weight on Ag d, and the conduction bottom on Ag d. No bands along a path were calculated for this cell of 60 atoms.

S77, an ordered state, has 60 atoms in the cell that was calculated.
Relaxed:
Cc; a 35.037, b 6.858, c 6.483, α 90.0, β 100.3, γ 90.0
Ag 4a 0.501 0.532 0.818
Ag 4a 0.751 0.968 0.928
Ag 4a 0.746 0.476 0.855
Ag 4a 0.996 0.523 0.885
Ag 4a 0.841 0.252 0.856
Ag 4a 0.591 0.747 0.568
Ag 4a 0.683 0.777 0.174
Ag 4a 0.932 0.229 0.445
B 4a 0.578 0.754 0.048
B 4a 0.828 0.251 0.352
B 4a 0.930 0.252 0.897
B 4a 0.680 0.745 0.719
O 4a 0.959 0.284 0.778
O 4a 0.709 0.715 0.892
F 4a 0.545 0.740 0.140
F 4a 0.795 0.243 0.194
F 4a 0.774 0.222 0.760
F 4a 0.524 0.723 0.533
F 4a 0.861 0.257 0.261
F 4a 0.611 0.762 0.204
F 4a 0.580 0.590 0.919
F 4a 0.826 0.417 0.477
F 4a 0.904 0.099 0.811
F 4a 0.695 0.813 0.539
F 4a 0.906 0.416 0.918
F 4a 0.657 0.579 0.652
F 4a 0.653 0.894 0.758
F 4a 0.946 0.189 0.107
F 4a 0.575 0.921 0.921
F 4a 0.829 0.085 0.481
Ag has 2 to 8 O/F at 2.12–2.73 Å (uncounted ones from 2.56); B has 4 O/F at 1.39–1.45 Å.
By those neighbours, the Ag polyhedra share corners with one another and form a three-dimensional network; no two B share an anion. All the bonds between cations and anions together form a three-dimensional network.
Volume 12.77 Å³/atom. Energy +10.6 meV/atom above DFT's lowest, where the learned potential had +8.9 above its own lowest of these.
On the final k-mesh, 4×4×2, the largest force is 0.025 eV/Å.
The gap is 1.78 eV, and the smallest direct one 1.79 eV.
The valence top lies at k = (0.500, 0.500, 0.000) in the calculated cell's axes, and is 66% Ag d, 24% O p and 8% F p, 2-fold degenerate or nearly so. Its inverse masses along x, y and z, as a mean over those bands, are 0.02, 0.20 and 0.40 per electron mass.
The conduction bottom lies at k = (0.000, 0.000, 0.000) in the calculated cell's axes, and is 34% Ag d, 30% Ag s, 12% F s, 8% O s and 7% F p. Its inverse masses along x, y and z are 1.21, 1.75 and 1.42 per electron mass.
The relaxation and the bands in r²SCAN+rVV10 took 8372 s on 16 CPU cores (AMD EPYC).
In our DFT code, on that code's own k-mesh, r²SCAN without rVV10 gives a gap of 1.83 eV and the hybrid with 33.9% exact exchange 4.93 eV. That share is 1/ε∞, with ε∞ = 2.95 from r²SCAN's linear response for S1, since this one's own ε∞ wasn't calculated. Adding the shift gives 4.88 eV.

S8, an ordered state, has 60 atoms in the cell that was calculated.
Its relaxation, from the learned potential's structure, with the volume in Å³/atom, the pressure in GPa, the largest force in eV/Å and the energy in meV/atom above the last step's:
13.129 -0.13 0.342 +3.34
12.906 +0.56 0.357 +2.11
12.809 +0.38 0.214 +0.94
12.722 +0.27 0.130 +0.50
12.669 -0.15 0.231 +0.71
12.714 -0.06 0.075 +0.35
12.677 -0.11 0.093 +0.42
12.682 -0.06 0.059 +0.30
12.629 +0.02 0.121 +0.25
12.635 -0.01 0.077 +0.18
12.637 -0.11 0.092 +0.25
12.655 +0.05 0.086 +0.08
12.664 -0.17 0.120 +0.08
12.640 +0.01 0.059 +0.02
12.634 -0.04 0.073 +0.04
12.606 +0.12 0.092 +0.02
12.605 -0.02 0.051 -0.02
12.602 +0.12 0.027 0.00
Relaxed:
Cm; a 22.814, b 14.855, c 4.463, α 90.0, β 90.9, γ 90.0
Ag 4b 0.781 0.368 0.088
Ag 4b 0.963 0.132 0.943
Ag 4b 0.290 0.630 0.119
Ag 4b 0.119 0.878 0.974
Ag 4b 0.129 0.627 0.021
Ag 2a 0.563 0.500 0.403
Ag 4b 0.176 0.752 0.559
Ag 4b 0.970 0.600 0.802
Ag 2a 0.079 0.500 0.475
B 2a 0.204 0.500 0.658
B 4b 0.049 0.251 0.355
B 2a 0.392 0.500 0.510
B 4b 0.861 0.254 0.536
B 2a 0.694 0.500 0.610
B 2a 0.886 0.500 0.231
O 4b 0.104 0.244 0.219
O 2a 0.149 0.500 0.805
O 2a 0.638 0.500 0.735
F 4b 0.003 0.272 0.149
F 2a 0.252 0.500 0.865
F 4b 0.924 0.923 0.423
F 4b 0.833 0.176 0.635
F 4b 0.050 0.322 0.574
F 4b 0.211 0.578 0.474
F 2a 0.387 0.500 0.822
F 4b 0.866 0.250 0.224
F 4b 0.827 0.330 0.610
F 4b 0.033 0.170 0.505
F 2a 0.519 0.500 0.954
F 4b 0.223 0.743 0.990
F 4b 0.917 0.261 0.670
F 2a 0.337 0.500 0.373
F 2a 0.740 0.500 0.832
F 4b 0.917 0.423 0.321
F 4b 0.703 0.578 0.428
F 2a 0.881 0.500 0.915
F 2a 0.028 0.500 0.075
F 2a 0.829 0.500 0.344
Ag has 2 or 7 O/F at 2.12–2.68 Å (uncounted ones from 2.67); B has 4 O/F at 1.39–1.43 Å.
By those neighbours, the Ag polyhedra share corners and edges with one another and form sheets; no two B share an anion. All the bonds between cations and anions together form a three-dimensional network.

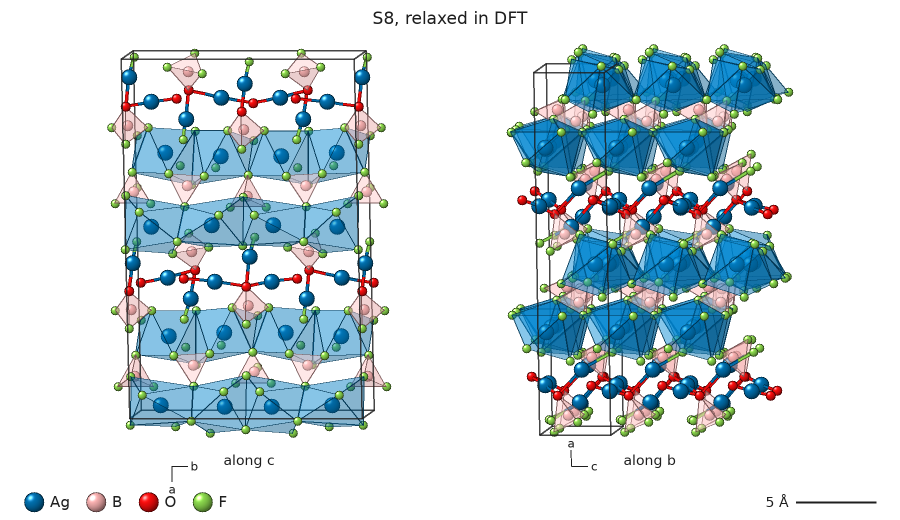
S8, relaxed in DFT, seen along c (left) and along b (right), with its conventional cell outlined. Polyhedra are drawn round Ag and B where four to nine neighbours enclose it.

Volume 12.60 Å³/atom. Energy +6.0 meV/atom above DFT's lowest, where the learned potential had +3.1 above its own lowest of these.
On the final k-mesh, 5×2×2, the largest force is 0.024 eV/Å.
The gap is 1.52 eV, and direct to within 0.005 eV.
The valence top lies at k = (0.000, 0.500, 0.500) in the calculated cell's axes, and is 65% Ag d, 24% O p and 8% F p. Its inverse masses along x, y and z are 0.01, 0.19 and 0.95 per electron mass.
The conduction bottom lies at k = (0.000, 0.000, 0.000) in the calculated cell's axes, and is 37% Ag d, 27% Ag s, 10% F s, 9% O s and 8% O p. Its inverse masses along x, y and z are 1.01, 1.66 and 1.57 per electron mass.
The relaxation and the bands in r²SCAN+rVV10 took 7424 s on 16 CPU cores (AMD EPYC).
In our DFT code, on that code's own k-mesh, r²SCAN without rVV10 gives a gap of 1.56 eV and the hybrid with 33.9% exact exchange 4.59 eV. That share is 1/ε∞, with ε∞ = 2.95 from r²SCAN's linear response for S1, since this one's own ε∞ wasn't calculated. Adding the shift gives 4.55 eV.
The density of states per eV and atom, smeared by 0.1 eV, against the energy in eV from the valence top. An orbital's share counts only what lies in the atoms' spheres. Energies with no states are left out. Columns: total, B p, O p, F p, Ag d.
-8.0: 0.71 0.10 0.00 0.47 0.01
-7.8: 0.90 0.12 0.02 0.58 0.01
-7.6: 0.85 0.12 0.02 0.55 0.01
-7.4: 0.26 0.04 0.01 0.17 0.00
-7.2: 0.20 0.02 0.05 0.07 0.01
-7.0: 0.34 0.04 0.08 0.12 0.02
-6.8: 0.12 0.01 0.03 0.05 0.00
-6.4: 0.01 0.00 0.00 0.01 0.00
-6.2: 0.17 0.00 0.00 0.12 0.00
-6.0: 0.44 0.00 0.00 0.31 0.01
-5.8: 0.82 0.00 0.02 0.55 0.04
-5.6: 1.10 0.01 0.04 0.74 0.05
-5.4: 1.02 0.01 0.04 0.68 0.05
-5.2: 0.90 0.01 0.04 0.59 0.06
-5.0: 0.83 0.01 0.03 0.55 0.06
-4.8: 1.09 0.01 0.05 0.72 0.09
-4.6: 1.18 0.01 0.06 0.74 0.13
-4.4: 1.11 0.00 0.04 0.75 0.10
-4.2: 1.37 0.00 0.04 0.99 0.11
-4.0: 1.20 0.00 0.04 0.88 0.09
-3.8: 0.63 0.00 0.07 0.38 0.07
-3.6: 0.38 0.00 0.07 0.15 0.08
-3.4: 0.30 0.00 0.08 0.08 0.07
-3.2: 0.20 0.00 0.04 0.03 0.09
-3.0: 0.41 0.00 0.01 0.02 0.30
-2.8: 0.25 0.00 0.01 0.01 0.18
-2.6: 0.46 0.00 0.01 0.02 0.36
-2.4: 0.91 0.00 0.01 0.04 0.74
-2.2: 1.18 0.00 0.02 0.05 0.96
-2.0: 1.11 0.00 0.02 0.04 0.91
-1.8: 1.16 0.00 0.03 0.05 0.95
-1.6: 1.64 0.00 0.02 0.07 1.34
-1.4: 2.07 0.00 0.02 0.10 1.71
-1.2: 1.22 0.00 0.02 0.09 0.97
-1.0: 0.96 0.00 0.02 0.10 0.73
-0.8: 0.76 0.00 0.03 0.10 0.54
-0.6: 0.51 0.00 0.02 0.07 0.36
-0.4: 0.20 0.00 0.02 0.02 0.13
-0.2: 0.33 0.00 0.05 0.03 0.19
0.0: 0.09 0.00 0.02 0.01 0.05
1.6: 0.01 0.00 0.00 0.00 0.00
1.8: 0.02 0.00 0.00 0.00 0.00
2.0: 0.05 0.00 0.00 0.00 0.01
2.2: 0.05 0.00 0.00 0.00 0.01
2.4: 0.05 0.00 0.00 0.00 0.01
2.6: 0.06 0.00 0.00 0.00 0.01
2.8: 0.09 0.00 0.01 0.01 0.01
3.0: 0.10 0.00 0.01 0.01 0.01
3.2: 0.07 0.00 0.00 0.01 0.01
3.4: 0.05 0.00 0.00 0.00 0.00
3.6: 0.11 0.00 0.01 0.01 0.01
3.8: 0.12 0.00 0.01 0.01 0.01
4.0: 0.11 0.00 0.00 0.01 0.01
4.2: 0.13 0.00 0.01 0.01 0.01
4.4: 0.12 0.00 0.01 0.01 0.01
4.6: 0.19 0.00 0.01 0.02 0.01
4.8: 0.16 0.00 0.01 0.02 0.01
5.0: 0.19 0.00 0.01 0.02 0.01
5.2: 0.21 0.00 0.01 0.02 0.01
5.4: 0.14 0.00 0.00 0.02 0.00
5.6: 0.21 0.00 0.01 0.02 0.01
5.8: 0.17 0.00 0.01 0.02 0.01
6.0: 0.14 0.00 0.00 0.01 0.00
6.2: 0.14 0.00 0.00 0.01 0.00
6.4: 0.17 0.00 0.00 0.01 0.00
6.6: 0.20 0.00 0.00 0.02 0.00
6.8: 0.15 0.00 0.00 0.01 0.00
7.0: 0.14 0.00 0.00 0.01 0.00
7.2: 0.15 0.00 0.00 0.01 0.00
7.4: 0.14 0.00 0.00 0.01 0.00
7.6: 0.10 0.00 0.00 0.01 0.00
7.8: 0.18 0.00 0.00 0.01 0.01
8.0: 0.14 0.00 0.00 0.01 0.00
8.2: 0.14 0.00 0.00 0.01 0.00
8.4: 0.16 0.00 0.00 0.01 0.00
8.6: 0.23 0.00 0.00 0.02 0.01
8.8: 0.18 0.00 0.00 0.01 0.00
9.0: 0.17 0.00 0.00 0.01 0.00
9.2: 0.23 0.00 0.00 0.02 0.01
9.4: 0.26 0.01 0.00 0.02 0.01
9.6: 0.22 0.00 0.00 0.02 0.01
9.8: 0.26 0.01 0.00 0.02 0.01
10.0: 0.27 0.01 0.00 0.02 0.01
10.2: 0.32 0.01 0.00 0.02 0.01
10.4: 0.25 0.01 0.00 0.02 0.01
10.6: 0.25 0.01 0.00 0.02 0.01
10.8: 0.27 0.01 0.00 0.02 0.01
11.0: 0.26 0.01 0.00 0.02 0.01
11.2: 0.21 0.01 0.00 0.02 0.01
11.4: 0.31 0.02 0.00 0.02 0.01
11.6: 0.32 0.02 0.00 0.02 0.01
11.8: 0.28 0.02 0.00 0.02 0.01
12.0: 0.36 0.04 0.01 0.03 0.01
12.2: 0.33 0.04 0.01 0.03 0.01
12.4: 0.37 0.05 0.01 0.04 0.01
12.6: 0.43 0.07 0.01 0.05 0.01

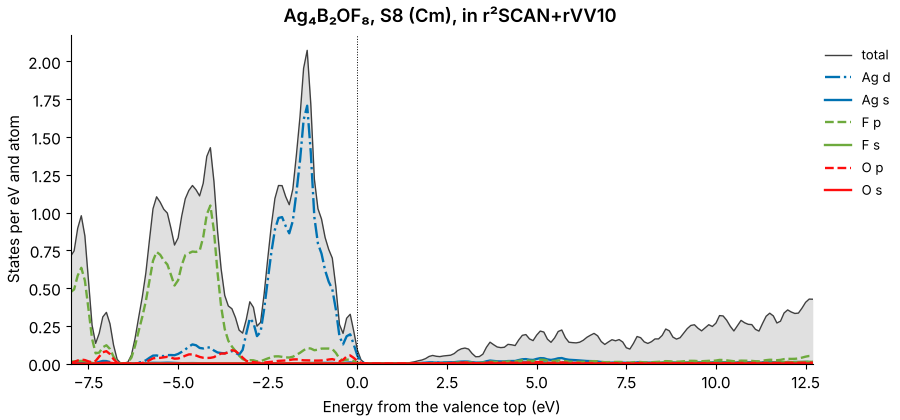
Density of states of S8, smeared by 0.1 eV. The gap on the k-mesh is 1.52 eV. The valence top has most weight on Ag d, and the conduction bottom on Ag d. No bands along a path were calculated for this cell of 60 atoms.
